# The search for the structures of Lu6GeAu

Lu6GeAu is treated as an alloy, with no charges. A search relaxed 31508 starts, in cells of up to 64 atoms, and found 3050 distinct states, numbered from the lowest. These energies come from a learned interatomic potential, not from DFT, and are for static structures at zero pressure. They are in meV per atom above the lowest state. A structure is given by its space group, its conventional cell in Å and degrees, and one atom of each site, with its Wyckoff position and fractional coordinates. Wave vectors and meshes refer to the primitive cell that was calculated, which isn't always the one printed. An atom's neighbours are those within 1.2 times the distance of its nearest, with each distance scaled by the two atoms' covalent radii, and any within the sum of those radii.

## The course of the search

Of the states, 51 lie within 5 meV/atom of the lowest, 139 within 10, 194 within 25, 853 within 50 and 2464 within 100. After the first search, 3 more lineages each began from starts of their own, and then all were merged. Before the merger the first search ended at +4.1 meV/atom, and the others at +4.3, 0.0 and +4.1. No start reached the lowest state directly: it came from changing or reordering another, so a lower state may well exist. Within 50 meV/atom of it, starts reached 848 states, 687 of them only once and 22 twice. By the Chao1 estimate about 10245 more in that range were missed.

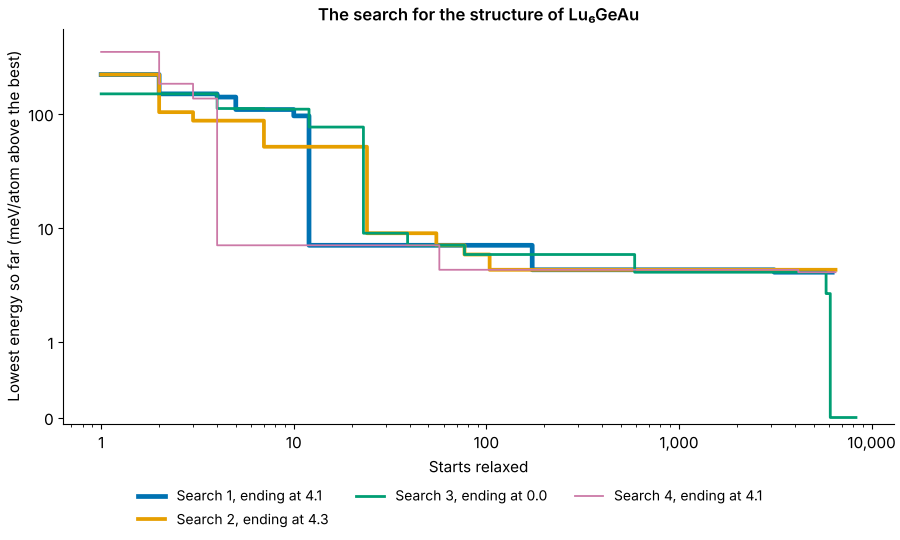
The lowest energy against the number of starts in 4 independent searches, which ended at 4.1, 4.3, 0.0 and 4.1 meV/atom above the lowest state. They were then merged, and 3,960 more starts, not shown, found nothing lower. The energy axis is linear up to 1 meV/atom and logarithmic above.

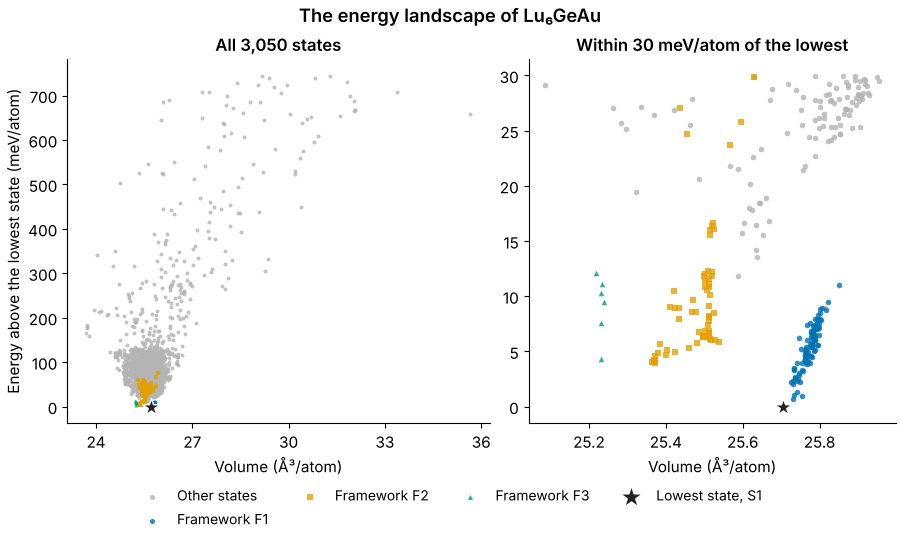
The energy and volume of the 3,050 states that the search relaxed fully, of which 271 lie within 30 meV/atom of the lowest. The lowest, S1, has space group Pmc21 and 25.71 Å³/atom. Only the lower starts were followed to the end, so high states are under-counted. A framework's colour marks any state that loosely matches its geometry, in a cell of any size.

## The low-lying structures

S1, with 32 atoms in the cell that was calculated:
Pmc21; a 9.145, b 12.439, c 7.231, α 90.0, β 90.0, γ 90.0
Lu 4c 0.697 0.788 0.589
Lu 4c 0.306 0.298 0.548
Lu 2b 0.500 0.450 0.206
Lu 2a 0.000 0.671 0.750
Lu 4c 0.193 0.036 0.461
Lu 4c 0.800 0.548 0.412
Lu 2a 0.000 0.200 0.796
Lu 2b 0.500 0.081 0.747
Ge 2b 0.500 0.667 0.359
Ge 2a 0.000 0.412 0.614
Au 2a 0.000 0.896 0.672
Au 2b 0.500 0.139 0.367
Lu has 10 to 14 neighbours at 2.83–4.05 Å (uncounted ones from 3.25); Ge has 9 neighbours at 2.83–3.37 Å; Au has 8 neighbours at 2.84–3.16 Å.
Volume 25.71 Å³/atom. Energy 0.0 meV/atom.

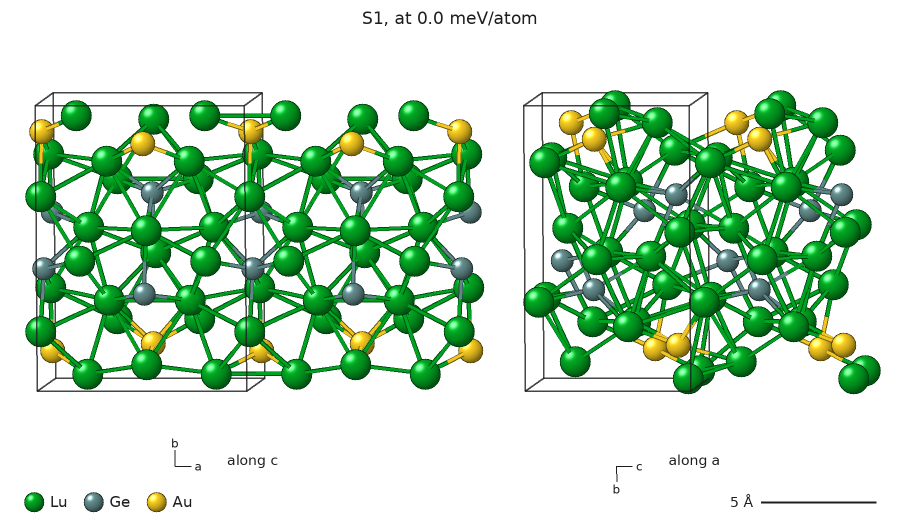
S1, at 0.0 meV/atom, seen along c (left) and along a (right), with its conventional cell outlined.

S2, with 64 atoms in the cell that was calculated:
Cm; a 14.443, b 18.330, c 14.330, α 90.0, β 119.8, γ 90.0
Lu 4b 0.430 0.098 0.792
Lu 4b 0.184 0.904 0.300
Lu 4b 0.405 0.602 0.211
Lu 4b 0.122 0.906 0.705
Lu 2a 0.083 0.000 0.447
Lu 4b 0.460 0.750 0.668
Lu 2a 0.382 0.000 0.554
Lu 4b 0.548 0.247 0.300
Lu 4b 0.499 0.343 0.044
Lu 4b 0.226 0.150 0.543
Lu 4b 0.699 0.847 0.966
Lu 4b 0.449 0.152 0.451
Lu 4b 0.248 0.752 0.200
Lu 2a 0.161 0.000 0.078
Lu 4b 0.296 0.754 0.827
Lu 2a 0.327 0.000 0.942
Lu 4b 0.413 0.598 0.781
Lu 4b 0.692 0.900 0.296
Lu 4b 0.394 0.098 0.199
Lu 4b 0.631 0.901 0.714
Lu 2a 0.584 0.000 0.422
Lu 2a 0.876 0.000 0.546
Lu 4b 0.506 0.849 0.049
Lu 4b 0.724 0.152 0.536
Lu 4b 0.187 0.851 0.959
Lu 4b 0.450 0.656 0.453
Lu 2a 0.677 0.000 0.084
Lu 2a 0.832 0.000 0.938
Ge 4b 0.364 0.245 0.083
Ge 2a 0.260 0.000 0.665
Ge 4b 0.277 0.753 0.417
Ge 2a 0.358 0.000 0.337
Ge 2a 0.524 0.000 0.156
Ge 2a 0.858 0.000 0.334
Au 4b 0.517 0.753 0.890
Au 2a 0.013 0.000 0.150
Au 2a 0.605 0.000 0.862
Au 4b 0.620 0.249 0.610
Au 2a 0.091 0.000 0.853
Au 2a 0.739 0.000 0.646
Lu has 10 to 14 neighbours at 2.79–4.19 Å (uncounted ones from 3.24); Ge has 8 or 9 neighbours at 2.82–3.37 Å (uncounted ones from 3.46); Au has 8 neighbours at 2.79–3.23 Å.
Volume 25.73 Å³/atom. Energy +0.7 meV/atom.

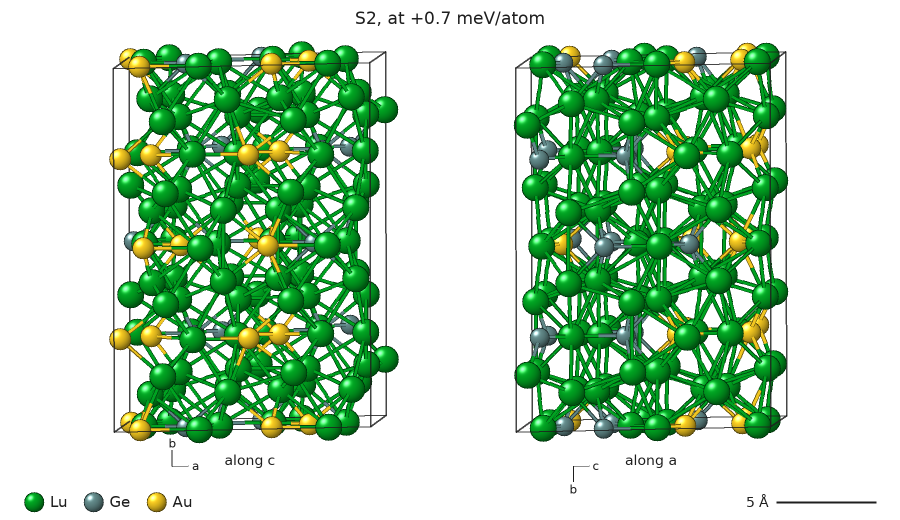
S2, at +0.7 meV/atom, seen along c (left) and along a (right), with its conventional cell outlined.

S3, with 32 atoms in the cell that was calculated:
P21/m; a 7.239, b 9.164, c 12.425, α 90.0, β 90.8, γ 90.0
Lu 4f 0.180 0.051 0.413
Lu 4f 0.188 0.441 0.924
Lu 4f 0.654 0.050 0.833
Lu 4f 0.708 0.441 0.329
Lu 2e 0.540 0.250 0.073
Lu 2e 0.004 0.750 0.291
Lu 2e 0.043 0.250 0.175
Lu 2e 0.479 0.750 0.447
Ge 2e 0.605 0.750 0.709
Ge 2e 0.121 0.750 0.042
Au 2e 0.099 0.750 0.515
Au 2e 0.373 0.250 0.767
Lu has 10 to 14 neighbours at 2.82–4.01 Å (uncounted ones from 3.23); Ge has 9 neighbours at 2.84–3.36 Å; Au has 8 neighbours at 2.82–3.13 Å.
Volume 25.75 Å³/atom. Energy +1.0 meV/atom.

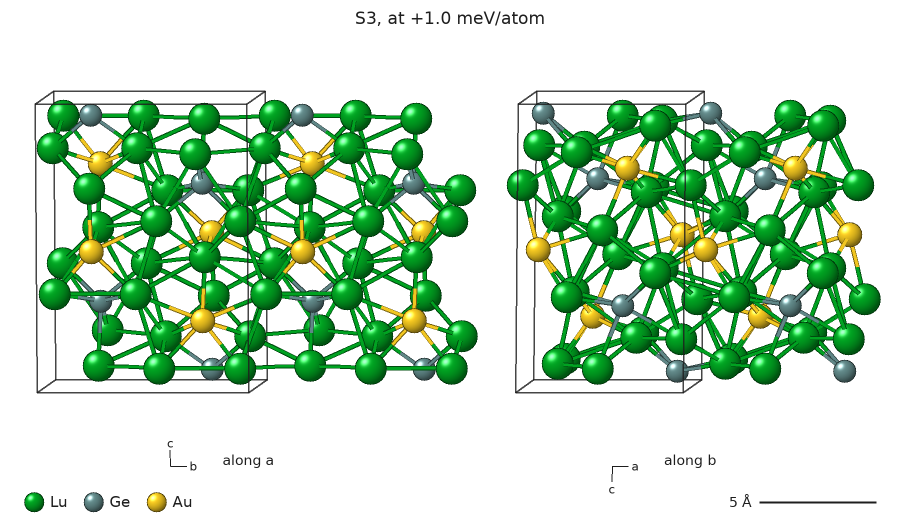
S3, at +1.0 meV/atom, seen along a (left) and along b (right), with its conventional cell outlined.

S4, with 64 atoms in the cell that was calculated:
Pm; a 7.233, b 9.154, c 24.875, α 90.0, β 90.5, γ 90.0
Lu 2c 0.587 0.197 0.393
Lu 2c 0.538 0.807 0.149
Lu 2c 0.074 0.198 0.105
Lu 2c 0.045 0.807 0.350
Lu 1a 0.199 0.000 0.224
Lu 1b 0.747 0.500 0.336
Lu 1a 0.700 0.000 0.274
Lu 1b 0.241 0.500 0.164
Lu 2c 0.441 0.697 0.020
Lu 2c 0.408 0.301 0.273
Lu 2c 0.963 0.694 0.481
Lu 2c 0.904 0.301 0.225
Lu 1b 0.782 0.500 0.097
Lu 1a 0.734 0.000 0.037
Lu 1b 0.295 0.500 0.398
Lu 1a 0.247 0.000 0.459
Lu 2c 0.601 0.200 0.896
Lu 2c 0.554 0.808 0.647
Lu 2c 0.089 0.198 0.606
Lu 2c 0.068 0.809 0.851
Lu 1a 0.217 0.000 0.726
Lu 1b 0.796 0.500 0.848
Lu 1a 0.719 0.000 0.776
Lu 1b 0.256 0.500 0.667
Lu 2c 0.457 0.694 0.516
Lu 2c 0.445 0.308 0.775
Lu 2c 0.960 0.691 0.978
Lu 2c 0.915 0.300 0.729
Lu 1b 0.791 0.500 0.592
Lu 1a 0.747 0.000 0.539
Lu 1b 0.296 0.500 0.900
Lu 1a 0.258 0.000 0.959
Ge 1a 0.356 0.000 0.332
Ge 1b 0.607 0.500 0.204
Ge 1a 0.850 0.000 0.166
Ge 1b 0.109 0.500 0.293
Ge 1b 0.649 0.500 0.956
Ge 1a 0.378 0.000 0.834
Ge 1a 0.867 0.000 0.667
Ge 1b 0.137 0.500 0.792
Au 1b 0.671 0.500 0.449
Au 1a 0.354 0.000 0.070
Au 1b 0.156 0.500 0.052
Au 1a 0.867 0.000 0.430
Au 1a 0.366 0.000 0.569
Au 1b 0.173 0.500 0.554
Au 1a 0.881 0.000 0.929
Au 1b 0.632 0.500 0.698
Lu has 10 to 14 neighbours at 2.82–4.06 Å (uncounted ones from 3.23); Ge has 8 or 9 neighbours at 2.82–3.36 Å (uncounted ones from 3.42); Au has 8 neighbours at 2.82–3.16 Å.
Volume 25.73 Å³/atom. Energy +1.0 meV/atom.

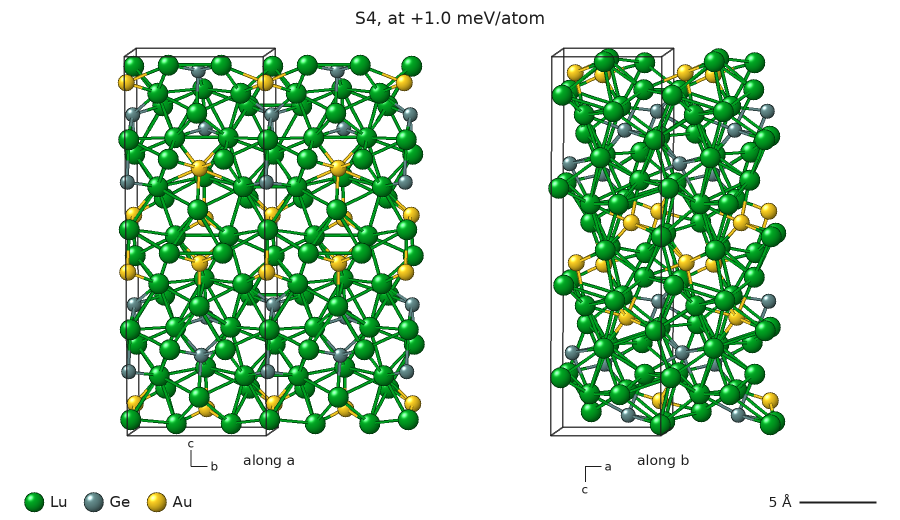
S4, at +1.0 meV/atom, seen along a (left) and along b (right), with its conventional cell outlined.

S5, with 64 atoms in the cell that was calculated:
Pm; a 7.234, b 9.155, c 24.875, α 90.0, β 90.4, γ 90.0
Lu 2c 0.429 0.302 0.181
Lu 2c 0.437 0.695 0.938
Lu 2c 0.902 0.300 0.391
Lu 2c 0.957 0.691 0.140
Lu 1b 0.764 0.500 0.503
Lu 1b 0.302 0.500 0.563
Lu 1a 0.717 0.000 0.938
Lu 2c 0.556 0.806 0.812
Lu 2c 0.597 0.200 0.059
Lu 2c 0.539 0.191 0.310
Lu 1b 0.245 0.500 0.328
Lu 2c 0.055 0.192 0.514
Lu 2c 0.063 0.809 0.013
Lu 2c 0.067 0.199 0.268
Lu 2c 0.425 0.306 0.436
Lu 2c 0.918 0.698 0.889
Lu 1a 0.253 0.000 0.623
Lu 1a 0.217 0.000 0.888
Lu 1a 0.753 0.000 0.703
Lu 1b 0.804 0.500 0.761
Lu 2c 0.465 0.306 0.681
Lu 2c 0.968 0.694 0.644
Lu 1b 0.788 0.500 0.009
Lu 1b 0.294 0.500 0.062
Lu 1a 0.705 0.000 0.438
Lu 2c 0.595 0.197 0.557
Lu 2c 0.096 0.803 0.769
Lu 1a 0.254 0.000 0.120
Lu 1a 0.202 0.000 0.388
Lu 1b 0.254 0.500 0.829
Lu 1a 0.728 0.000 0.198
Lu 1b 0.767 0.500 0.252
Ge 1a 0.869 0.000 0.829
Ge 1a 0.374 0.000 0.996
Ge 1b 0.121 0.500 0.456
Ge 1b 0.623 0.500 0.865
Ge 1a 0.852 0.000 0.329
Ge 1b 0.645 0.500 0.120
Ge 1a 0.363 0.000 0.496
Ge 1b 0.132 0.500 0.954
Au 1a 0.374 0.000 0.733
Au 1b 0.620 0.500 0.360
Au 1b 0.180 0.500 0.716
Au 1b 0.675 0.500 0.613
Au 1a 0.874 0.000 0.593
Au 1a 0.347 0.000 0.232
Au 1b 0.149 0.500 0.217
Au 1a 0.878 0.000 0.091
Lu has 10 to 14 neighbours at 2.81–4.05 Å (uncounted ones from 3.23); Ge has 8 or 9 neighbours at 2.81–3.40 Å; Au has 8 neighbours at 2.81–3.16 Å.
Volume 25.74 Å³/atom. Energy +1.3 meV/atom.

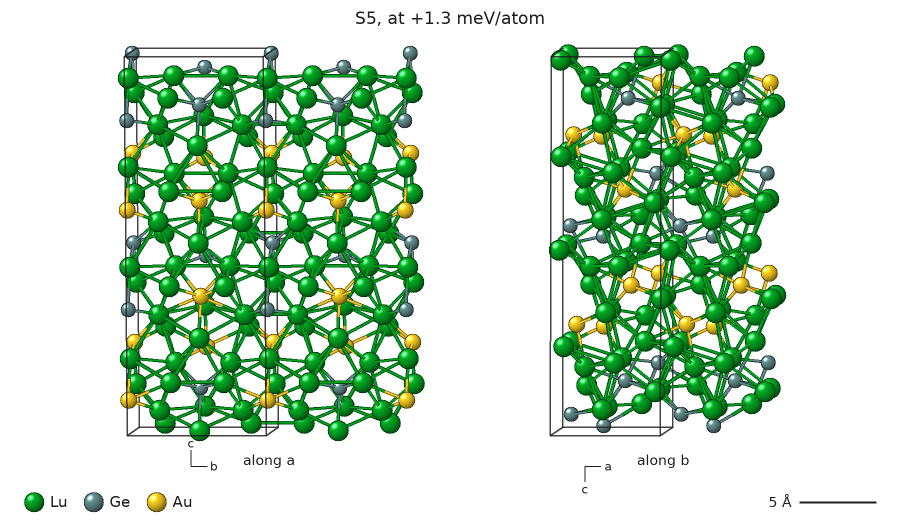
S5, at +1.3 meV/atom, seen along a (left) and along b (right), with its conventional cell outlined.

S6, with 64 atoms in the cell that was calculated:
Pm; a 7.223, b 9.163, c 24.883, α 90.0, β 90.3, γ 90.0
Lu 2c 0.530 0.694 0.147
Lu 2c 0.032 0.694 0.349
Lu 1b 0.188 0.500 0.223
Lu 2c 0.062 0.696 0.104
Lu 1b 0.687 0.500 0.273
Lu 1a 0.281 0.000 0.397
Lu 2c 0.439 0.192 0.018
Lu 2c 0.395 0.199 0.272
Lu 2c 0.949 0.194 0.480
Lu 2c 0.893 0.199 0.224
Lu 2c 0.573 0.303 0.392
Lu 1a 0.777 0.000 0.097
Lu 1a 0.733 0.000 0.334
Lu 1b 0.718 0.500 0.033
Lu 1a 0.230 0.000 0.162
Lu 1b 0.232 0.500 0.457
Lu 2c 0.540 0.692 0.646
Lu 2c 0.057 0.696 0.849
Lu 1b 0.201 0.500 0.725
Lu 2c 0.075 0.698 0.605
Lu 1b 0.708 0.500 0.776
Lu 1a 0.287 0.000 0.900
Lu 2c 0.443 0.194 0.515
Lu 2c 0.426 0.196 0.773
Lu 2c 0.950 0.197 0.978
Lu 2c 0.902 0.200 0.727
Lu 2c 0.585 0.303 0.895
Lu 1a 0.775 0.000 0.592
Lu 1a 0.763 0.000 0.841
Lu 1b 0.733 0.500 0.538
Lu 1a 0.243 0.000 0.665
Lu 1b 0.250 0.500 0.959
Ge 1a 0.595 0.000 0.204
Ge 1a 0.097 0.000 0.292
Ge 1b 0.342 0.500 0.331
Ge 1b 0.840 0.500 0.166
Ge 1a 0.119 0.000 0.792
Ge 1b 0.878 0.500 0.924
Ge 1b 0.363 0.500 0.833
Ge 1b 0.852 0.500 0.666
Au 1b 0.346 0.500 0.070
Au 1b 0.852 0.500 0.428
Au 1a 0.657 0.000 0.447
Au 1a 0.148 0.000 0.050
Au 1a 0.617 0.000 0.698
Au 1b 0.352 0.500 0.568
Au 1a 0.655 0.000 0.951
Au 1a 0.158 0.000 0.553
Lu has 10 to 14 neighbours at 2.82–4.05 Å (uncounted ones from 3.25); Ge has 8 or 9 neighbours at 2.82–3.42 Å (uncounted ones from 3.40); Au has 8 neighbours at 2.83–3.18 Å.
Volume 25.73 Å³/atom. Energy +2.0 meV/atom.

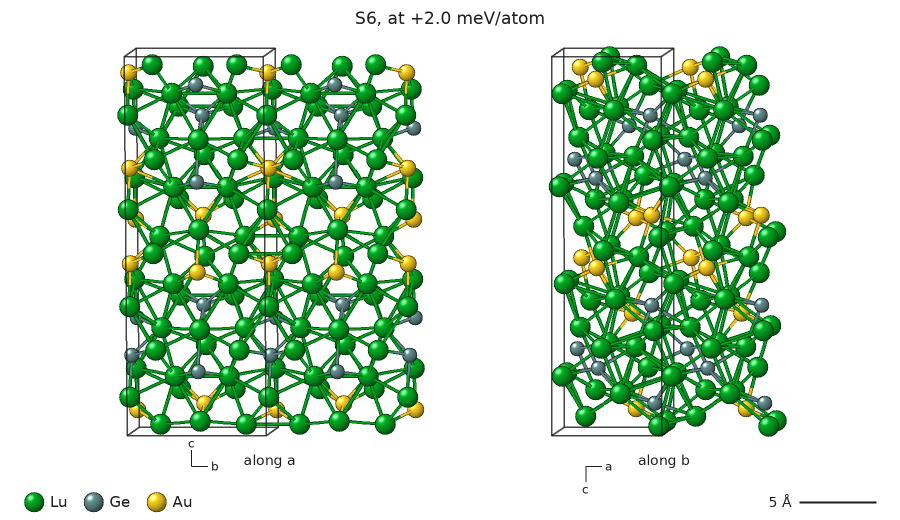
S6, at +2.0 meV/atom, seen along a (left) and along b (right), with its conventional cell outlined.

S7, with 64 atoms in the cell that was calculated:
P1; a 11.666, b 11.667, c 14.363, α 108.0, β 108.0, γ 103.6
Lu 0.305 0.502 0.202
Lu 0.002 0.807 0.203
Lu 0.006 0.194 0.122
Lu 0.695 0.508 0.122
Lu 0.054 0.048 0.865
Lu 0.019 0.520 0.228
Lu 0.147 0.146 0.498
Lu 0.262 0.766 0.742
Lu 0.357 0.053 0.966
Lu 0.552 0.856 0.966
Lu 0.125 0.825 0.455
Lu 0.317 0.625 0.453
Lu 0.336 0.027 0.379
Lu 0.524 0.831 0.378
Lu 0.567 0.262 0.871
Lu 0.761 0.064 0.869
Lu 0.252 0.055 0.718
Lu 0.551 0.747 0.715
Lu 0.970 0.775 0.625
Lu 0.276 0.476 0.631
Lu 0.173 0.674 0.082
Lu 0.351 0.349 0.965
Lu 0.471 0.971 0.616
Lu 0.803 0.805 0.344
Lu 0.812 0.009 0.206
Lu 0.510 0.310 0.204
Lu 0.498 0.694 0.119
Lu 0.193 0.996 0.118
Lu 0.550 0.554 0.865
Lu 0.523 0.021 0.220
Lu 0.634 0.634 0.496
Lu 0.764 0.261 0.733
Lu 0.843 0.547 0.957
Lu 0.048 0.343 0.957
Lu 0.626 0.315 0.454
Lu 0.825 0.126 0.456
Lu 0.835 0.529 0.382
Lu 0.033 0.339 0.383
Lu 0.056 0.755 0.867
Lu 0.257 0.559 0.870
Lu 0.742 0.550 0.712
Lu 0.054 0.247 0.715
Lu 0.476 0.276 0.629
Lu 0.775 0.969 0.623
Lu 0.689 0.188 0.089
Lu 0.850 0.851 0.966
Lu 0.971 0.471 0.617
Lu 0.307 0.304 0.338
Ge 0.732 0.738 0.082
Ge 0.990 0.987 0.561
Ge 0.490 0.990 0.830
Ge 0.323 0.322 0.750
Ge 0.238 0.232 0.082
Ge 0.323 0.825 0.008
Ge 0.988 0.487 0.829
Ge 0.820 0.821 0.748
Au 0.249 0.751 0.307
Au 0.837 0.335 0.015
Au 0.086 0.082 0.276
Au 0.107 0.611 0.518
Au 0.758 0.254 0.313
Au 0.581 0.585 0.277
Au 0.475 0.477 0.557
Au 0.607 0.101 0.513
Lu has 10 to 14 neighbours at 2.81–4.11 Å (uncounted ones from 3.26); Ge has 8 or 9 neighbours at 2.83–3.38 Å (uncounted ones from 3.48); Au has 8 neighbours at 2.81–3.22 Å.
Volume 25.73 Å³/atom. Energy +2.2 meV/atom.

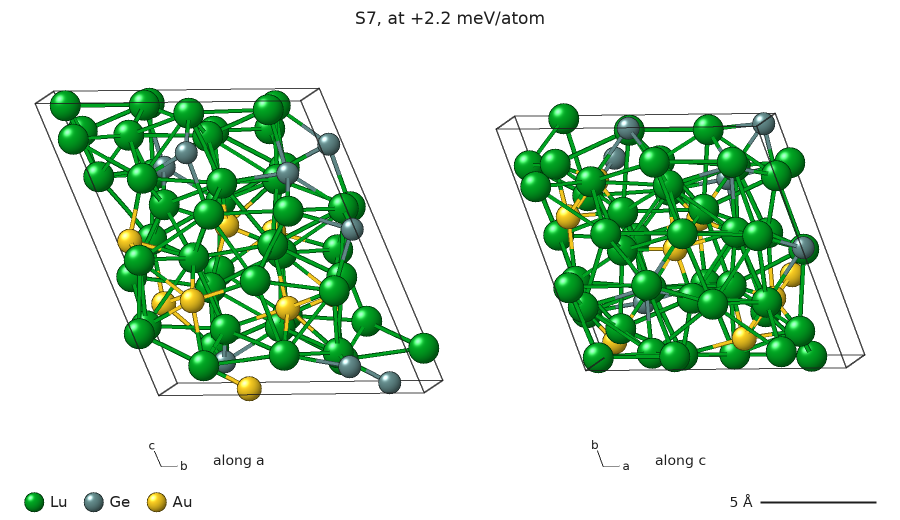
S7, at +2.2 meV/atom, seen along a (left) and along c (right), with its conventional cell outlined.

S8, with 64 atoms in the cell that was calculated:
P1; a 11.674, b 11.676, c 14.313, α 107.7, β 107.9, γ 103.6
Lu 0.494 0.697 0.796
Lu 0.193 0.995 0.792
Lu 0.807 0.000 0.879
Lu 0.498 0.307 0.878
Lu 0.949 0.949 0.139
Lu 0.476 0.980 0.761
Lu 0.850 0.851 0.500
Lu 0.229 0.734 0.283
Lu 0.953 0.654 0.042
Lu 0.154 0.454 0.042
Lu 0.170 0.865 0.535
Lu 0.366 0.681 0.538
Lu 0.971 0.666 0.617
Lu 0.170 0.476 0.618
Lu 0.736 0.429 0.127
Lu 0.933 0.237 0.130
Lu 0.938 0.745 0.283
Lu 0.253 0.443 0.285
Lu 0.229 0.032 0.383
Lu 0.521 0.725 0.375
Lu 0.319 0.820 0.917
Lu 0.647 0.650 0.035
Lu 0.026 0.525 0.380
Lu 0.201 0.195 0.648
Lu 0.002 0.196 0.796
Lu 0.699 0.503 0.799
Lu 0.306 0.496 0.878
Lu 0.997 0.807 0.879
Lu 0.447 0.447 0.136
Lu 0.982 0.481 0.769
Lu 0.364 0.366 0.504
Lu 0.737 0.233 0.269
Lu 0.453 0.152 0.041
Lu 0.652 0.953 0.041
Lu 0.686 0.380 0.546
Lu 0.879 0.177 0.544
Lu 0.486 0.185 0.623
Lu 0.678 0.982 0.622
Lu 0.239 0.931 0.137
Lu 0.428 0.737 0.134
Lu 0.447 0.252 0.287
Lu 0.748 0.943 0.284
Lu 0.722 0.523 0.369
Lu 0.031 0.223 0.377
Lu 0.821 0.320 0.915
Lu 0.150 0.147 0.035
Lu 0.533 0.033 0.388
Lu 0.693 0.700 0.658
Ge 0.268 0.264 0.919
Ge 0.008 0.006 0.435
Ge 0.005 0.504 0.166
Ge 0.671 0.677 0.250
Ge 0.409 0.915 0.502
Ge 0.764 0.769 0.919
Ge 0.508 0.007 0.171
Ge 0.179 0.175 0.252
Au 0.248 0.752 0.692
Au 0.662 0.161 0.977
Au 0.919 0.921 0.724
Au 0.759 0.256 0.694
Au 0.163 0.665 0.981
Au 0.425 0.424 0.726
Au 0.521 0.520 0.441
Au 0.900 0.396 0.488
Lu has 10 to 14 neighbours at 2.81–4.05 Å (uncounted ones from 3.24); Ge has 8 or 9 neighbours at 2.83–3.36 Å; Au has 8 neighbours at 2.81–3.21 Å.
Volume 25.75 Å³/atom. Energy +2.2 meV/atom.

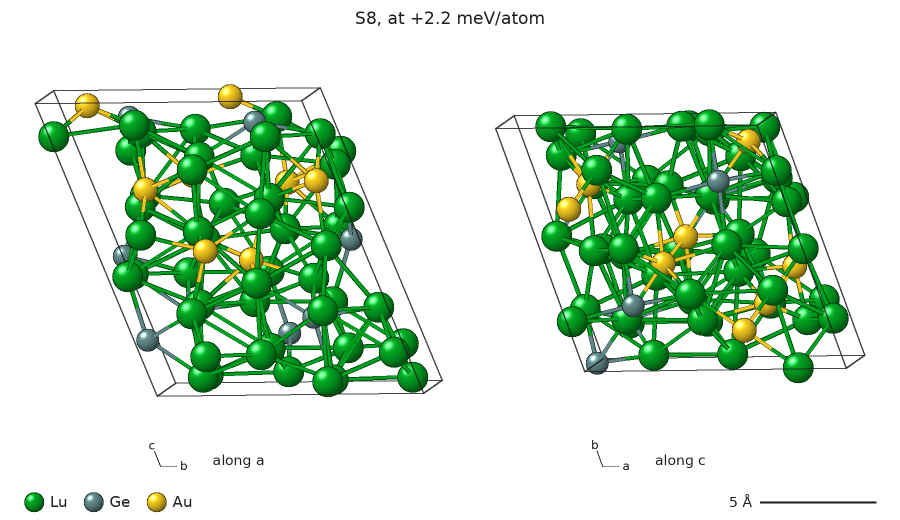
S8, at +2.2 meV/atom, seen along a (left) and along c (right), with its conventional cell outlined.

S9, with 64 atoms in the cell that was calculated:
Pm; a 7.222, b 9.165, c 24.889, α 90.0, β 90.4, γ 90.0
Lu 2c 0.522 0.197 0.144
Lu 2c 0.041 0.196 0.351
Lu 1a 0.184 0.000 0.222
Lu 2c 0.037 0.193 0.104
Lu 1a 0.705 0.000 0.279
Lu 1b 0.288 0.500 0.398
Lu 2c 0.415 0.695 0.018
Lu 2c 0.401 0.700 0.272
Lu 2c 0.955 0.693 0.481
Lu 2c 0.891 0.697 0.226
Lu 2c 0.577 0.802 0.392
Lu 1b 0.758 0.500 0.092
Lu 1b 0.737 0.500 0.336
Lu 1a 0.698 0.000 0.026
Lu 1b 0.225 0.500 0.161
Lu 1a 0.237 0.000 0.459
Lu 2c 0.547 0.192 0.647
Lu 2c 0.066 0.195 0.849
Lu 1a 0.209 0.000 0.725
Lu 2c 0.081 0.198 0.606
Lu 1a 0.717 0.000 0.777
Lu 1b 0.283 0.500 0.899
Lu 2c 0.448 0.694 0.516
Lu 2c 0.439 0.693 0.774
Lu 2c 0.944 0.694 0.975
Lu 2c 0.907 0.700 0.728
Lu 2c 0.585 0.801 0.897
Lu 1b 0.783 0.500 0.592
Lu 1b 0.786 0.500 0.848
Lu 1a 0.740 0.000 0.538
Lu 1b 0.249 0.500 0.667
Lu 1a 0.249 0.000 0.958
Ge 1b 0.593 0.500 0.202
Ge 1b 0.101 0.500 0.292
Ge 1a 0.349 0.000 0.330
Ge 1b 0.129 0.500 0.791
Ge 1a 0.880 0.000 0.922
Ge 1a 0.371 0.000 0.833
Ge 1b 0.634 0.500 0.956
Ge 1a 0.859 0.000 0.667
Au 1a 0.326 0.000 0.071
Au 1a 0.857 0.000 0.428
Au 1b 0.662 0.500 0.449
Au 1a 0.820 0.000 0.170
Au 1b 0.129 0.500 0.051
Au 1b 0.625 0.500 0.697
Au 1a 0.359 0.000 0.569
Au 1b 0.165 0.500 0.554
Lu has 10 to 14 neighbours at 2.81–4.01 Å (uncounted ones from 3.23); Ge has 8 or 9 neighbours at 2.81–3.38 Å; Au has 8 neighbours at 2.82–3.18 Å.
Volume 25.74 Å³/atom. Energy +2.3 meV/atom.

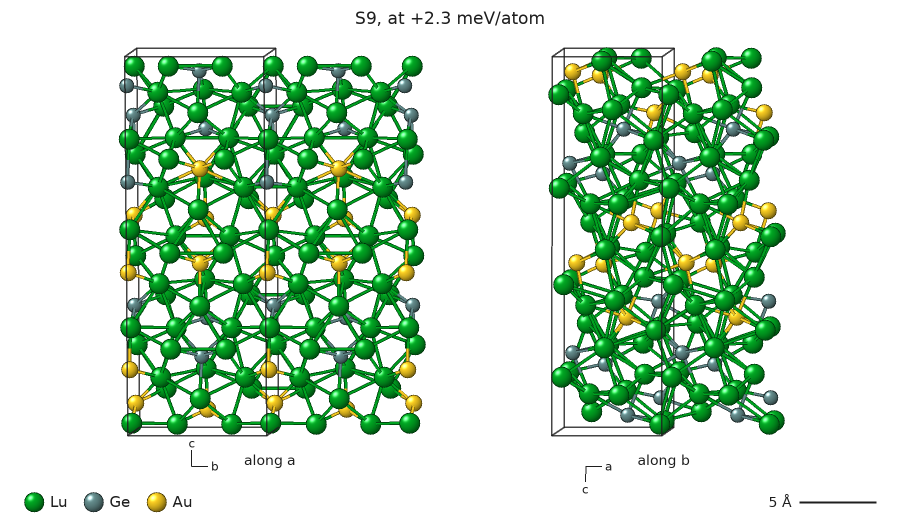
S9, at +2.3 meV/atom, seen along a (left) and along b (right), with its conventional cell outlined.

S10, with 64 atoms in the cell that was calculated:
Pm; a 7.219, b 9.165, c 24.892, α 90.0, β 90.5, γ 90.0
Lu 2c 0.467 0.308 0.646
Lu 2c 0.454 0.697 0.149
Lu 2c 0.962 0.307 0.851
Lu 2c 0.963 0.694 0.349
Lu 1b 0.810 0.500 0.725
Lu 2c 0.930 0.302 0.605
Lu 1b 0.306 0.500 0.776
Lu 1a 0.715 0.000 0.398
Lu 2c 0.553 0.801 0.019
Lu 2c 0.558 0.194 0.515
Lu 2c 0.597 0.801 0.273
Lu 2c 0.589 0.195 0.773
Lu 2c 0.051 0.806 0.480
Lu 2c 0.059 0.191 0.980
Lu 2c 0.093 0.800 0.224
Lu 2c 0.108 0.200 0.728
Lu 2c 0.424 0.697 0.392
Lu 2c 0.432 0.305 0.894
Lu 2c 0.920 0.697 0.103
Lu 1a 0.217 0.000 0.098
Lu 1a 0.262 0.000 0.335
Lu 1b 0.269 0.500 0.538
Lu 1a 0.754 0.000 0.161
Lu 1b 0.780 0.500 0.964
Lu 1b 0.800 0.500 0.223
Lu 1b 0.304 0.500 0.273
Lu 1a 0.719 0.000 0.900
Lu 1a 0.230 0.000 0.593
Lu 1a 0.254 0.000 0.840
Lu 1b 0.253 0.500 0.039
Lu 1a 0.764 0.000 0.665
Lu 1b 0.767 0.500 0.458
Ge 1a 0.392 0.000 0.204
Ge 1a 0.896 0.000 0.292
Ge 1b 0.654 0.500 0.832
Ge 1b 0.156 0.500 0.666
Ge 1b 0.627 0.500 0.073
Ge 1a 0.895 0.000 0.793
Ge 1b 0.651 0.500 0.332
Ge 1b 0.144 0.500 0.165
Au 1b 0.652 0.500 0.568
Au 1b 0.151 0.500 0.929
Au 1a 0.341 0.000 0.447
Au 1a 0.845 0.000 0.049
Au 1a 0.391 0.000 0.699
Au 1b 0.146 0.500 0.429
Au 1a 0.354 0.000 0.950
Au 1a 0.845 0.000 0.553
Lu has 10 to 14 neighbours at 2.83–4.05 Å (uncounted ones from 3.25); Ge has 8 or 9 neighbours at 2.83–3.41 Å (uncounted ones from 3.42); Au has 8 neighbours at 2.83–3.18 Å.
Volume 25.73 Å³/atom. Energy +2.4 meV/atom.

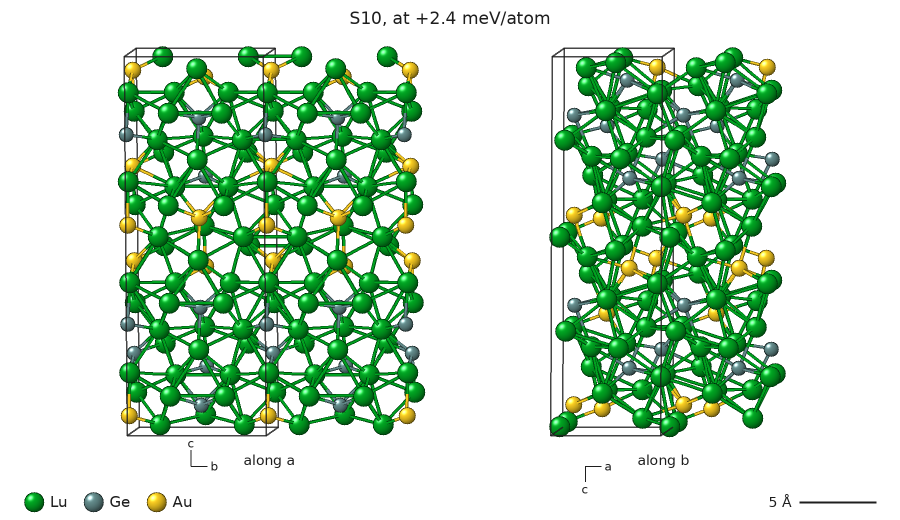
S10, at +2.4 meV/atom, seen along a (left) and along b (right), with its conventional cell outlined.

S11, with 64 atoms in the cell that was calculated:
P1; a 11.674, b 11.674, c 12.438, α 90.3, β 90.2, γ 103.6
Lu 0.358 0.058 0.203
Lu 0.579 0.889 0.702
Lu 0.628 0.320 0.781
Lu 0.058 0.355 0.206
Lu 0.652 0.155 0.545
Lu 0.626 0.629 0.327
Lu 0.401 0.902 0.449
Lu 0.881 0.881 0.671
Lu 0.680 0.875 0.963
Lu 0.388 0.195 0.445
Lu 0.697 0.898 0.453
Lu 0.387 0.190 0.955
Lu 0.428 0.628 0.036
Lu 0.149 0.949 0.548
Lu 0.448 0.651 0.547
Lu 0.117 0.927 0.046
Lu 0.557 0.863 0.211
Lu 0.390 0.083 0.696
Lu 0.819 0.122 0.784
Lu 0.626 0.326 0.292
Lu 0.608 0.613 0.800
Lu 0.385 0.892 0.921
Lu 0.856 0.855 0.203
Lu 0.630 0.130 0.077
Lu 0.859 0.558 0.213
Lu 0.081 0.379 0.707
Lu 0.112 0.810 0.790
Lu 0.324 0.630 0.298
Lu 0.151 0.649 0.553
Lu 0.115 0.112 0.306
Lu 0.892 0.390 0.436
Lu 0.384 0.383 0.668
Lu 0.187 0.382 0.960
Lu 0.895 0.692 0.455
Lu 0.191 0.386 0.448
Lu 0.870 0.679 0.967
Lu 0.931 0.116 0.041
Lu 0.648 0.452 0.542
Lu 0.953 0.146 0.541
Lu 0.625 0.432 0.032
Lu 0.820 0.126 0.293
Lu 0.880 0.577 0.711
Lu 0.313 0.618 0.786
Lu 0.131 0.820 0.300
Lu 0.114 0.107 0.809
Lu 0.890 0.384 0.931
Lu 0.357 0.359 0.194
Lu 0.126 0.627 0.082
Ge 0.568 0.075 0.331
Ge 0.696 0.700 0.588
Ge 0.325 0.829 0.667
Ge 0.946 0.939 0.415
Ge 0.183 0.178 0.085
Ge 0.073 0.567 0.336
Ge 0.199 0.196 0.595
Ge 0.442 0.446 0.411
Au 0.668 0.672 0.104
Au 0.579 0.081 0.855
Au 0.922 0.919 0.896
Au 0.317 0.817 0.138
Au 0.076 0.572 0.861
Au 0.425 0.429 0.891
Au 0.817 0.318 0.145
Au 0.835 0.331 0.655
Lu has 10 to 14 neighbours at 2.82–4.07 Å (uncounted ones from 3.27); Ge has 8 or 9 neighbours at 2.82–3.33 Å (uncounted ones from 3.40); Au has 8 neighbours at 2.83–3.25 Å.
Volume 25.74 Å³/atom. Energy +2.5 meV/atom.

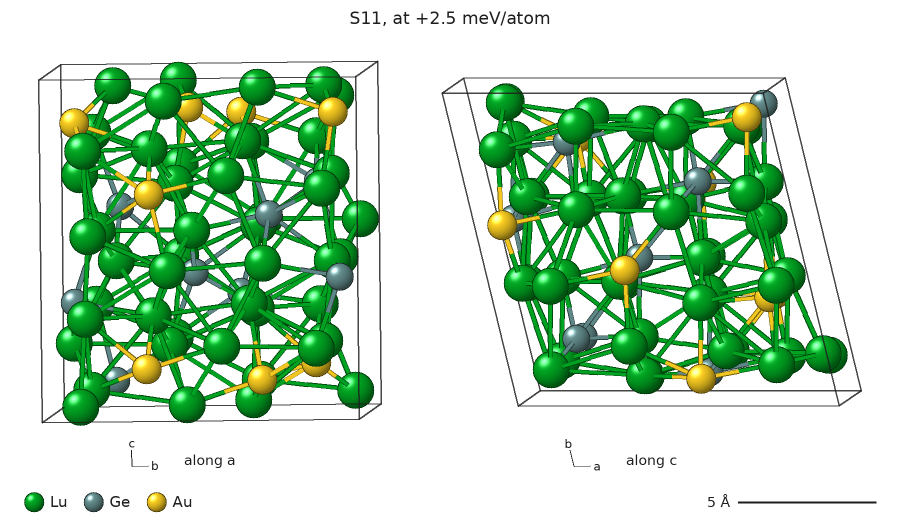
S11, at +2.5 meV/atom, seen along a (left) and along c (right), with its conventional cell outlined.

S12, with 64 atoms in the cell that was calculated:
Pm; a 7.228, b 9.158, c 24.884, α 90.0, β 90.2, γ 90.0
Lu 2c 0.528 0.691 0.146
Lu 2c 0.538 0.306 0.648
Lu 2c 0.038 0.693 0.350
Lu 2c 0.045 0.304 0.849
Lu 1b 0.189 0.500 0.224
Lu 2c 0.055 0.696 0.104
Lu 1b 0.690 0.500 0.275
Lu 1a 0.281 0.000 0.898
Lu 2c 0.449 0.194 0.518
Lu 2c 0.428 0.808 0.016
Lu 2c 0.409 0.200 0.773
Lu 2c 0.409 0.805 0.272
Lu 2c 0.945 0.197 0.978
Lu 2c 0.950 0.807 0.481
Lu 2c 0.902 0.199 0.725
Lu 2c 0.888 0.799 0.227
Lu 2c 0.577 0.303 0.895
Lu 2c 0.578 0.697 0.393
Lu 2c 0.078 0.303 0.606
Lu 1a 0.786 0.000 0.599
Lu 1a 0.746 0.000 0.838
Lu 1b 0.709 0.500 0.032
Lu 1a 0.239 0.000 0.664
Lu 1b 0.236 0.500 0.459
Lu 1b 0.195 0.500 0.725
Lu 1b 0.701 0.500 0.774
Lu 1a 0.285 0.000 0.399
Lu 1a 0.763 0.000 0.091
Lu 1a 0.747 0.000 0.339
Lu 1b 0.736 0.500 0.540
Lu 1a 0.229 0.000 0.164
Lu 1b 0.244 0.500 0.958
Ge 1a 0.604 0.000 0.704
Ge 1a 0.107 0.000 0.792
Ge 1b 0.347 0.500 0.332
Ge 1b 0.839 0.500 0.167
Ge 1a 0.105 0.000 0.292
Ge 1b 0.871 0.500 0.924
Ge 1b 0.355 0.500 0.833
Ge 1b 0.850 0.500 0.666
Au 1b 0.336 0.500 0.069
Au 1b 0.856 0.500 0.430
Au 1a 0.650 0.000 0.950
Au 1a 0.162 0.000 0.552
Au 1a 0.604 0.000 0.198
Au 1b 0.357 0.500 0.569
Au 1a 0.658 0.000 0.449
Au 1a 0.141 0.000 0.052
Lu has 10 to 14 neighbours at 2.82–4.05 Å (uncounted ones from 3.26); Ge has 8 or 9 neighbours at 2.82–3.34 Å; Au has 8 neighbours at 2.83–3.19 Å.
Volume 25.73 Å³/atom. Energy +2.6 meV/atom.

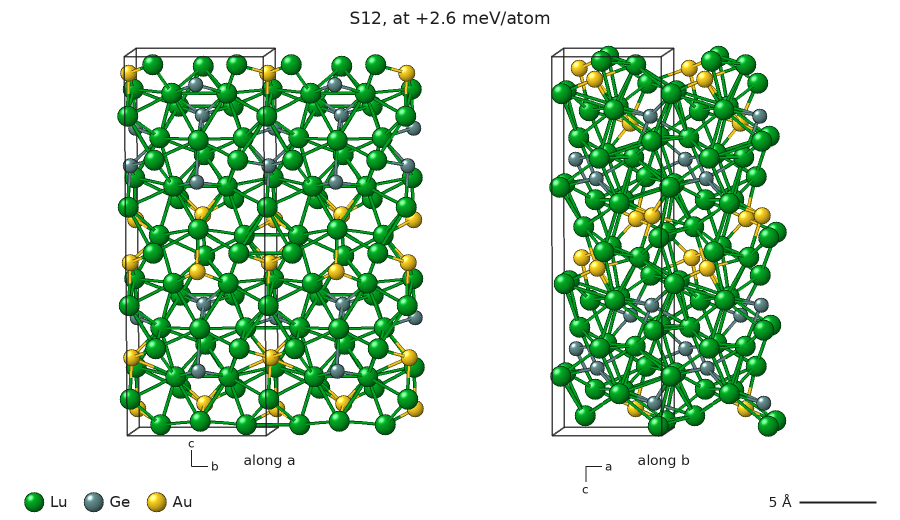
S12, at +2.6 meV/atom, seen along a (left) and along b (right), with its conventional cell outlined.

S13, with 64 atoms in the cell that was calculated:
Pm; a 7.222, b 9.160, c 24.898, α 90.0, β 90.7, γ 90.0
Lu 2c 0.468 0.806 0.148
Lu 2c 0.973 0.806 0.350
Lu 1a 0.814 0.000 0.223
Lu 2c 0.925 0.802 0.105
Lu 1a 0.313 0.000 0.274
Lu 1b 0.726 0.500 0.398
Lu 2c 0.550 0.306 0.017
Lu 2c 0.607 0.301 0.273
Lu 2c 0.063 0.309 0.479
Lu 2c 0.107 0.301 0.225
Lu 2c 0.442 0.195 0.393
Lu 1b 0.218 0.500 0.098
Lu 1b 0.272 0.500 0.336
Lu 1a 0.264 0.000 0.039
Lu 1b 0.767 0.500 0.163
Lu 1a 0.789 0.000 0.464
Lu 2c 0.452 0.806 0.647
Lu 2c 0.954 0.808 0.850
Lu 1a 0.795 0.000 0.723
Lu 2c 0.925 0.802 0.603
Lu 1a 0.298 0.000 0.774
Lu 1b 0.709 0.500 0.899
Lu 2c 0.563 0.301 0.517
Lu 2c 0.579 0.305 0.772
Lu 2c 0.047 0.307 0.981
Lu 2c 0.094 0.299 0.727
Lu 2c 0.416 0.197 0.892
Lu 1b 0.233 0.500 0.591
Lu 1b 0.245 0.500 0.838
Lu 1a 0.256 0.000 0.538
Lu 1b 0.750 0.500 0.662
Lu 1a 0.761 0.000 0.959
Ge 1b 0.404 0.500 0.204
Ge 1b 0.907 0.500 0.293
Ge 1a 0.663 0.000 0.331
Ge 1a 0.157 0.000 0.165
Ge 1a 0.631 0.000 0.572
Ge 1b 0.884 0.500 0.792
Ge 1a 0.643 0.000 0.832
Ge 1a 0.141 0.000 0.665
Au 1a 0.645 0.000 0.068
Au 1a 0.160 0.000 0.427
Au 1b 0.358 0.500 0.448
Au 1b 0.840 0.500 0.051
Au 1b 0.378 0.500 0.698
Au 1a 0.139 0.000 0.929
Au 1b 0.338 0.500 0.949
Au 1b 0.851 0.500 0.551
Lu has 10 to 14 neighbours at 2.83–4.04 Å (uncounted ones from 3.24); Ge has 8 or 9 neighbours at 2.83–3.42 Å (uncounted ones from 3.43); Au has 8 neighbours at 2.83–3.19 Å.
Volume 25.74 Å³/atom. Energy +2.6 meV/atom.

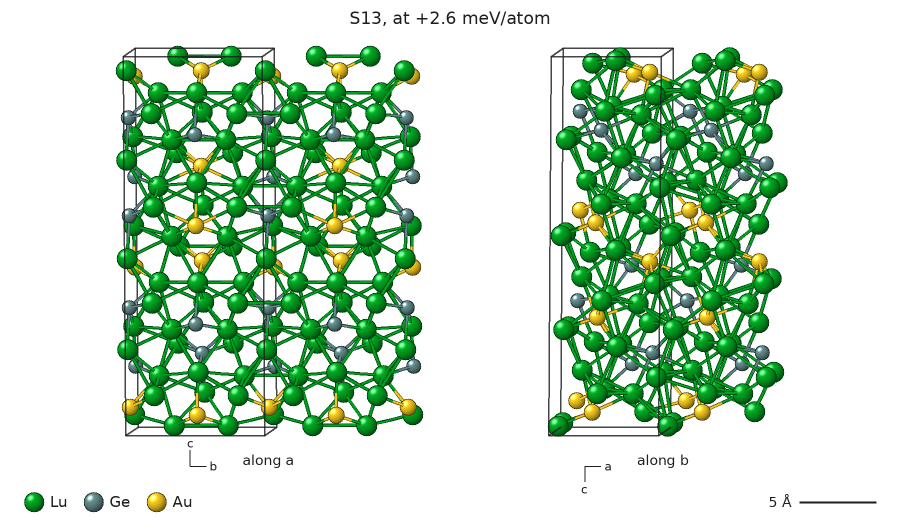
S13, at +2.6 meV/atom, seen along a (left) and along b (right), with its conventional cell outlined.

S14, with 64 atoms in the cell that was calculated:
P1; a 7.229, b 15.447, c 15.454, α 72.7, β 89.6, γ 89.6
Lu 0.410 0.051 0.752
Lu 0.458 0.000 0.309
Lu 0.918 0.763 0.460
Lu 0.949 0.202 0.509
Lu 0.796 0.978 0.482
Lu 0.248 0.340 0.342
Lu 0.294 0.030 0.530
Lu 0.756 0.169 0.168
Lu 0.564 0.925 0.125
Lu 0.573 0.878 0.683
Lu 0.588 0.178 0.379
Lu 0.543 0.619 0.427
Lu 0.095 0.635 0.832
Lu 0.093 0.830 0.633
Lu 0.090 0.130 0.331
Lu 0.050 0.078 0.889
Lu 0.410 0.247 0.551
Lu 0.456 0.806 0.501
Lu 0.922 0.959 0.263
Lu 0.947 0.009 0.702
Lu 0.220 0.100 0.104
Lu 0.262 0.794 0.292
Lu 0.705 0.404 0.406
Lu 0.750 0.214 0.714
Lu 0.410 0.549 0.249
Lu 0.459 0.499 0.801
Lu 0.938 0.265 0.959
Lu 0.942 0.703 0.011
Lu 0.797 0.480 0.979
Lu 0.222 0.850 0.851
Lu 0.282 0.534 0.036
Lu 0.759 0.670 0.672
Lu 0.546 0.426 0.618
Lu 0.586 0.378 0.179
Lu 0.572 0.682 0.878
Lu 0.568 0.122 0.928
Lu 0.048 0.887 0.079
Lu 0.092 0.330 0.134
Lu 0.934 0.459 0.766
Lu 0.040 0.583 0.390
Lu 0.411 0.751 0.051
Lu 0.461 0.303 0.000
Lu 0.042 0.389 0.584
Lu 0.945 0.508 0.206
Lu 0.207 0.604 0.602
Lu 0.276 0.289 0.792
Lu 0.712 0.905 0.905
Lu 0.752 0.713 0.216
Ge 0.637 0.087 0.589
Ge 0.390 0.209 0.211
Ge 0.145 0.921 0.422
Ge 0.885 0.298 0.299
Ge 0.359 0.959 0.961
Ge 0.635 0.587 0.088
Ge 0.390 0.707 0.707
Ge 0.877 0.797 0.797
Au 0.330 0.453 0.453
Au 0.641 0.825 0.325
Au 0.850 0.056 0.059
Au 0.128 0.184 0.684
Au 0.653 0.325 0.826
Au 0.832 0.558 0.558
Au 0.130 0.683 0.185
Au 0.160 0.426 0.926
Lu has 10 to 14 neighbours at 2.82–4.04 Å (uncounted ones from 3.24); Ge has 8 or 9 neighbours at 2.82–3.38 Å (uncounted ones from 3.42); Au has 8 neighbours at 2.83–3.24 Å.
Volume 25.75 Å³/atom. Energy +2.9 meV/atom.

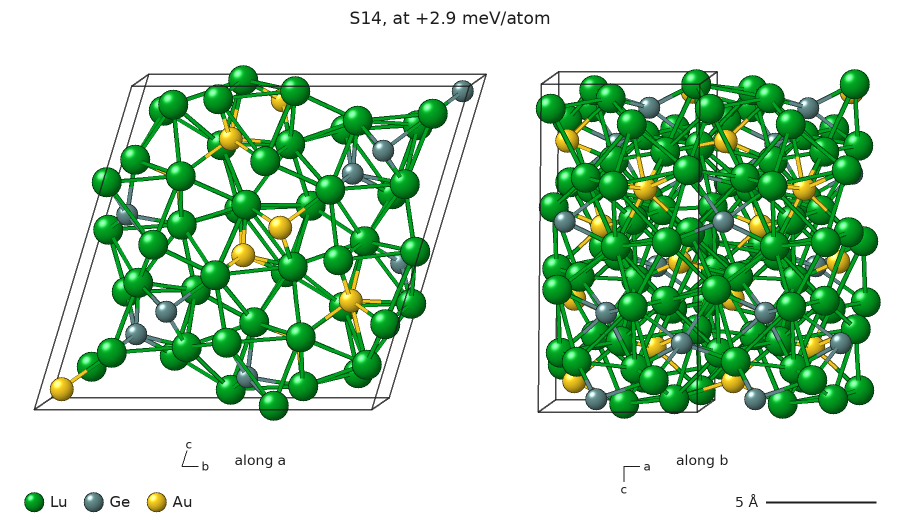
S14, at +2.9 meV/atom, seen along a (left) and along b (right), with its conventional cell outlined.

S15, with 64 atoms in the cell that was calculated:
Pm; a 7.222, b 9.170, c 24.885, α 90.0, β 90.8, γ 90.0
Lu 2c 0.473 0.193 0.857
Lu 2c 0.965 0.194 0.655
Lu 1a 0.812 0.000 0.782
Lu 2c 0.946 0.196 0.901
Lu 1a 0.312 0.000 0.731
Lu 1b 0.714 0.500 0.607
Lu 2c 0.573 0.696 0.985
Lu 2c 0.604 0.699 0.733
Lu 2c 0.044 0.694 0.525
Lu 2c 0.107 0.699 0.780
Lu 2c 0.548 0.694 0.489
Lu 2c 0.422 0.197 0.613
Lu 1b 0.231 0.500 0.908
Lu 1b 0.264 0.500 0.670
Lu 1a 0.289 0.000 0.975
Lu 1b 0.772 0.500 0.843
Lu 1a 0.760 0.000 0.547
Lu 2c 0.443 0.191 0.358
Lu 2c 0.929 0.192 0.154
Lu 1a 0.781 0.000 0.281
Lu 2c 0.911 0.198 0.399
Lu 1a 0.276 0.000 0.228
Lu 1b 0.724 0.500 0.100
Lu 2c 0.556 0.696 0.233
Lu 2c 0.055 0.696 0.028
Lu 2c 0.073 0.698 0.276
Lu 2c 0.412 0.800 0.107
Lu 1b 0.213 0.500 0.412
Lu 1b 0.209 0.500 0.158
Lu 1a 0.256 0.000 0.467
Lu 1b 0.734 0.500 0.342
Lu 1a 0.746 0.000 0.045
Ge 1b 0.406 0.500 0.801
Ge 1b 0.902 0.500 0.713
Ge 1a 0.655 0.000 0.673
Ge 1a 0.162 0.000 0.839
Ge 1a 0.118 0.000 0.082
Ge 1a 0.621 0.000 0.172
Ge 1b 0.363 0.500 0.050
Ge 1a 0.131 0.000 0.338
Au 1a 0.662 0.000 0.934
Au 1a 0.142 0.000 0.576
Au 1b 0.336 0.500 0.557
Au 1b 0.861 0.500 0.954
Au 1b 0.361 0.500 0.306
Au 1a 0.636 0.000 0.437
Au 1b 0.855 0.500 0.210
Au 1b 0.833 0.500 0.453
Lu has 10 to 14 neighbours at 2.82–4.04 Å (uncounted ones from 3.25); Ge has 8 or 9 neighbours at 2.82–3.39 Å (uncounted ones from 3.40); Au has 8 or 9 neighbours at 2.83–3.42 Å.
Volume 25.75 Å³/atom. Energy +3.0 meV/atom.

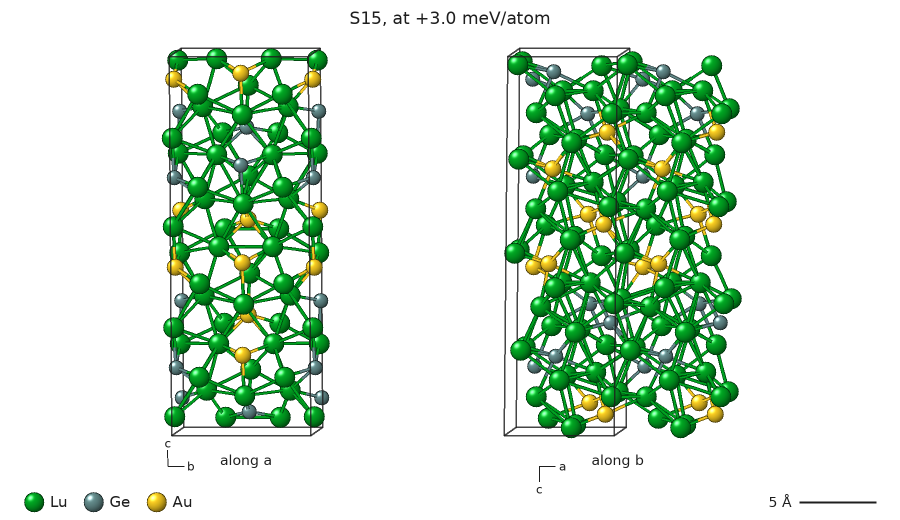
S15, at +3.0 meV/atom, seen along a (left) and along b (right), with its conventional cell outlined.

S16, with 64 atoms in the cell that was calculated:
P1; a 7.220, b 12.440, c 18.356, α 90.0, β 90.0, γ 91.0
Lu 0.610 0.798 0.602
Lu 0.602 0.796 0.903
Lu 0.089 0.879 0.600
Lu 0.082 0.881 0.907
Lu 0.250 0.139 0.003
Lu 0.307 0.762 0.753
Lu 0.797 0.504 0.004
Lu 0.327 0.286 0.752
Lu 0.442 0.043 0.852
Lu 0.446 0.046 0.652
Lu 0.497 0.537 0.849
Lu 0.489 0.541 0.657
Lu 0.962 0.624 0.851
Lu 0.965 0.622 0.652
Lu 0.981 0.136 0.848
Lu 0.975 0.133 0.658
Lu 0.604 0.285 0.905
Lu 0.599 0.293 0.598
Lu 0.129 0.382 0.903
Lu 0.117 0.374 0.600
Lu 0.785 0.919 0.754
Lu 0.746 0.036 0.999
Lu 0.828 0.386 0.752
Lu 0.262 0.649 0.000
Lu 0.613 0.795 0.099
Lu 0.620 0.797 0.403
Lu 0.082 0.881 0.098
Lu 0.088 0.879 0.403
Lu 0.247 0.139 0.500
Lu 0.492 0.549 0.347
Lu 0.778 0.511 0.499
Lu 0.293 0.258 0.251
Lu 0.454 0.037 0.351
Lu 0.452 0.035 0.151
Lu 0.116 0.371 0.403
Lu 0.497 0.545 0.152
Lu 0.993 0.620 0.347
Lu 0.332 0.785 0.251
Lu 0.951 0.128 0.350
Lu 0.955 0.131 0.151
Lu 0.591 0.293 0.401
Lu 0.597 0.284 0.099
Lu 0.830 0.388 0.249
Lu 0.131 0.376 0.099
Lu 0.786 0.911 0.250
Lu 0.758 0.027 0.505
Lu 0.993 0.622 0.156
Lu 0.273 0.659 0.503
Ge 0.394 0.921 0.002
Ge 0.425 0.434 0.001
Ge 0.667 0.170 0.754
Ge 0.908 0.252 0.001
Ge 0.181 0.502 0.753
Ge 0.398 0.921 0.501
Ge 0.153 0.997 0.251
Ge 0.655 0.173 0.250
Au 0.686 0.696 0.752
Au 0.164 0.977 0.752
Au 0.889 0.727 0.000
Au 0.703 0.687 0.251
Au 0.895 0.730 0.503
Au 0.401 0.442 0.500
Au 0.893 0.244 0.500
Au 0.204 0.481 0.250
Lu has 10 to 14 neighbours at 2.81–4.04 Å (uncounted ones from 3.24); Ge has 8 or 9 neighbours at 2.81–3.39 Å (uncounted ones from 3.41); Au has 8 neighbours at 2.82–3.28 Å.
Volume 25.76 Å³/atom. Energy +3.3 meV/atom.

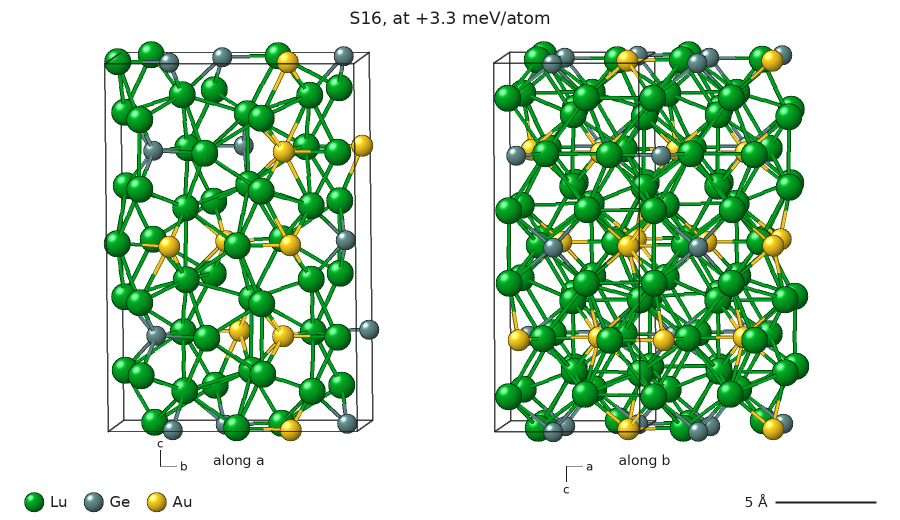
S16, at +3.3 meV/atom, seen along a (left) and along b (right), with its conventional cell outlined.

S17, with 64 atoms in the cell that was calculated:
Pmc21; a 9.179, b 24.879, c 7.218, α 90.0, β 90.0, γ 90.0
Lu 4c 0.692 0.148 0.551
Lu 4c 0.304 0.649 0.569
Lu 2b 0.500 0.040 0.746
Lu 2b 0.500 0.226 0.209
Lu 4c 0.698 0.107 0.087
Lu 2b 0.500 0.280 0.723
Lu 2a 0.000 0.905 0.287
Lu 4c 0.197 0.522 0.448
Lu 4c 0.806 0.017 0.458
Lu 4c 0.200 0.771 0.412
Lu 4c 0.804 0.275 0.435
Lu 4c 0.693 0.399 0.580
Lu 2a 0.000 0.597 0.790
Lu 2a 0.000 0.834 0.753
Lu 2a 0.000 0.656 0.272
Lu 2b 0.500 0.469 0.237
Ge 2a 0.000 0.706 0.628
Ge 2b 0.500 0.422 0.881
Ge 2b 0.500 0.332 0.372
Ge 2b 0.500 0.168 0.862
Au 2b 0.500 0.070 0.364
Au 2a 0.000 0.799 0.127
Au 2a 0.000 0.946 0.670
Au 2a 0.000 0.547 0.151
Lu has 10 to 14 neighbours at 2.83–4.01 Å (uncounted ones from 3.31); Ge has 8 or 9 neighbours at 2.83–3.31 Å; Au has 8 neighbours at 2.83–3.17 Å.
Volume 25.75 Å³/atom. Energy +3.3 meV/atom.

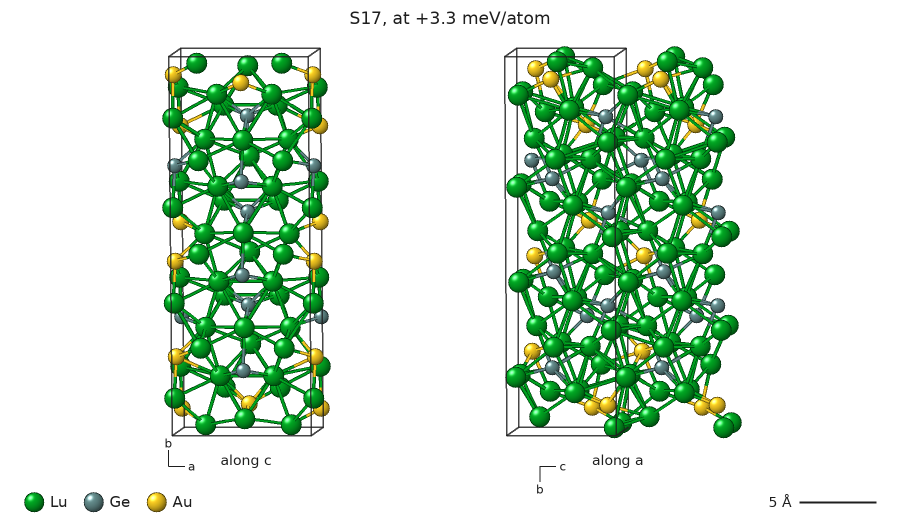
S17, at +3.3 meV/atom, seen along c (left) and along a (right), with its conventional cell outlined.

S18, with 64 atoms in the cell that was calculated:
Pm; a 7.216, b 9.166, c 24.903, α 90.0, β 90.6, γ 90.0
Lu 2c 0.472 0.302 0.143
Lu 2c 0.450 0.696 0.648
Lu 2c 0.964 0.303 0.351
Lu 2c 0.962 0.694 0.848
Lu 1b 0.814 0.500 0.222
Lu 2c 0.945 0.307 0.105
Lu 1b 0.295 0.500 0.279
Lu 1a 0.717 0.000 0.897
Lu 2c 0.551 0.802 0.518
Lu 2c 0.559 0.191 0.015
Lu 2c 0.595 0.800 0.771
Lu 2c 0.602 0.200 0.272
Lu 2c 0.056 0.806 0.980
Lu 2c 0.059 0.191 0.480
Lu 2c 0.089 0.800 0.723
Lu 2c 0.107 0.197 0.226
Lu 2c 0.423 0.698 0.891
Lu 2c 0.439 0.304 0.393
Lu 2c 0.918 0.697 0.602
Lu 1a 0.216 0.000 0.597
Lu 1a 0.261 0.000 0.832
Lu 1b 0.282 0.500 0.034
Lu 1a 0.750 0.000 0.659
Lu 1b 0.786 0.500 0.465
Lu 1b 0.796 0.500 0.722
Lu 1b 0.302 0.500 0.772
Lu 1a 0.720 0.000 0.399
Lu 1a 0.223 0.000 0.096
Lu 1a 0.268 0.000 0.336
Lu 1b 0.249 0.500 0.537
Lu 1a 0.771 0.000 0.161
Lu 1b 0.765 0.500 0.957
Ge 1a 0.389 0.000 0.704
Ge 1a 0.894 0.000 0.791
Ge 1b 0.656 0.500 0.329
Ge 1a 0.406 0.000 0.203
Ge 1b 0.623 0.500 0.572
Ge 1a 0.902 0.000 0.293
Ge 1b 0.650 0.500 0.831
Ge 1b 0.141 0.500 0.664
Au 1b 0.661 0.500 0.068
Au 1b 0.154 0.500 0.426
Au 1a 0.342 0.000 0.944
Au 1b 0.175 0.500 0.169
Au 1a 0.843 0.000 0.548
Au 1b 0.144 0.500 0.927
Au 1a 0.352 0.000 0.447
Au 1a 0.850 0.000 0.049
Lu has 10 to 14 neighbours at 2.83–4.04 Å (uncounted ones from 3.24); Ge has 8 or 9 neighbours at 2.83–3.39 Å (uncounted ones from 3.43); Au has 8 neighbours at 2.84–3.21 Å.
Volume 25.73 Å³/atom. Energy +3.4 meV/atom.

S19, with 64 atoms in the cell that was calculated:
Pm; a 7.217, b 9.168, c 24.891, α 90.0, β 90.3, γ 90.0
Lu 2c 0.595 0.697 0.397
Lu 2c 0.545 0.302 0.145
Lu 2c 0.071 0.692 0.108
Lu 2c 0.073 0.299 0.351
Lu 1b 0.208 0.500 0.226
Lu 1a 0.766 0.000 0.340
Lu 1b 0.738 0.500 0.283
Lu 1a 0.247 0.000 0.164
Lu 2c 0.453 0.191 0.017
Lu 2c 0.430 0.799 0.274
Lu 2c 0.963 0.197 0.480
Lu 2c 0.915 0.803 0.228
Lu 1a 0.794 0.000 0.098
Lu 1b 0.731 0.500 0.036
Lu 1a 0.302 0.000 0.401
Lu 1b 0.261 0.500 0.461
Lu 2c 0.585 0.698 0.894
Lu 2c 0.544 0.306 0.648
Lu 2c 0.074 0.695 0.605
Lu 2c 0.045 0.306 0.851
Lu 1b 0.202 0.500 0.724
Lu 1a 0.747 0.000 0.835
Lu 1b 0.701 0.500 0.775
Lu 1a 0.245 0.000 0.663
Lu 2c 0.453 0.192 0.519
Lu 2c 0.408 0.800 0.773
Lu 2c 0.957 0.194 0.982
Lu 2c 0.908 0.800 0.726
Lu 1a 0.790 0.000 0.599
Lu 1b 0.730 0.500 0.533
Lu 1a 0.291 0.000 0.899
Lu 1b 0.247 0.500 0.959
Ge 1b 0.891 0.500 0.424
Ge 1b 0.378 0.500 0.333
Ge 1a 0.616 0.000 0.204
Ge 1a 0.128 0.000 0.294
Ge 1b 0.356 0.500 0.833
Ge 1a 0.609 0.000 0.706
Ge 1b 0.854 0.500 0.667
Ge 1a 0.111 0.000 0.793
Au 1a 0.670 0.000 0.451
Au 1b 0.353 0.500 0.070
Au 1a 0.165 0.000 0.052
Au 1b 0.842 0.500 0.172
Au 1a 0.669 0.000 0.947
Au 1b 0.359 0.500 0.572
Au 1a 0.161 0.000 0.552
Au 1b 0.866 0.500 0.929
Lu has 10 to 14 neighbours at 2.83–4.04 Å (uncounted ones from 3.24); Ge has 8 or 9 neighbours at 2.83–3.39 Å (uncounted ones from 3.47); Au has 8 neighbours at 2.83–3.22 Å.
Volume 25.73 Å³/atom. Energy +3.5 meV/atom.

S20, with 64 atoms in the cell that was calculated:
Pm; a 7.199, b 9.173, c 24.938, α 90.0, β 90.2, γ 90.0
Lu 2c 0.545 0.309 0.856
Lu 2c 0.038 0.305 0.656
Lu 1b 0.201 0.500 0.782
Lu 2c 0.062 0.301 0.903
Lu 1b 0.697 0.500 0.731
Lu 1a 0.284 0.000 0.606
Lu 2c 0.429 0.807 0.981
Lu 2c 0.399 0.801 0.733
Lu 2c 0.948 0.805 0.524
Lu 2c 0.916 0.805 0.782
Lu 2c 0.438 0.807 0.490
Lu 2c 0.576 0.302 0.613
Lu 1a 0.767 0.000 0.906
Lu 1a 0.734 0.000 0.672
Lu 1b 0.718 0.500 0.974
Lu 1a 0.266 0.000 0.853
Lu 1b 0.237 0.500 0.548
Lu 2c 0.548 0.308 0.363
Lu 2c 0.083 0.303 0.151
Lu 1b 0.207 0.500 0.280
Lu 2c 0.058 0.307 0.396
Lu 1b 0.752 0.500 0.217
Lu 1a 0.255 0.000 0.093
Lu 2c 0.452 0.801 0.234
Lu 2c 0.923 0.799 0.028
Lu 2c 0.932 0.808 0.272
Lu 2c 0.571 0.702 0.106
Lu 1a 0.770 0.000 0.415
Lu 1a 0.792 0.000 0.156
Lu 1b 0.724 0.500 0.471
Lu 1a 0.268 0.000 0.343
Lu 1b 0.234 0.500 0.039
Ge 1a 0.611 0.000 0.798
Ge 1a 0.103 0.000 0.710
Ge 1b 0.349 0.500 0.673
Ge 1b 0.855 0.500 0.838
Ge 1a 0.119 0.000 0.962
Ge 1b 0.871 0.500 0.085
Ge 1b 0.384 0.500 0.175
Ge 1a 0.623 0.000 0.051
Au 1b 0.352 0.500 0.931
Au 1b 0.857 0.500 0.578
Au 1a 0.660 0.000 0.559
Au 1a 0.645 0.000 0.307
Au 1b 0.340 0.500 0.437
Au 1a 0.160 0.000 0.205
Au 1b 0.838 0.500 0.329
Au 1a 0.152 0.000 0.453
Lu has 10 to 14 neighbours at 2.82–4.02 Å (uncounted ones from 3.40); Ge has 8 or 9 neighbours at 2.82–3.40 Å; Au has 8 neighbours at 2.83–3.24 Å.
Volume 25.73 Å³/atom. Energy +3.5 meV/atom.

S21, with 32 atoms in the cell that was calculated:
Cc; a 18.383, b 12.452, c 7.205, α 90.0, β 90.0, γ 90.0
Lu 4a 0.157 0.796 0.443
Lu 4a 0.847 0.299 0.449
Lu 4a 0.749 0.450 0.787
Lu 4a 0.005 0.678 0.242
Lu 4a 0.402 0.539 0.549
Lu 4a 0.101 0.543 0.573
Lu 4a 0.901 0.547 0.579
Lu 4a 0.595 0.539 0.560
Lu 4a 0.849 0.787 0.411
Lu 4a 0.148 0.288 0.419
Lu 4a 0.996 0.196 0.210
Lu 4a 0.251 0.580 0.258
Ge 4a 0.751 0.666 0.634
Ge 4a 0.000 0.411 0.377
Au 4a 0.998 0.900 0.345
Au 4a 0.250 0.641 0.639
Lu has 10 to 14 neighbours at 2.83–4.02 Å (uncounted ones from 3.29); Ge has 8 or 9 neighbours at 2.84–3.31 Å; Au has 8 neighbours at 2.83–3.26 Å.
Volume 25.77 Å³/atom. Energy +3.9 meV/atom.

S22, with 64 atoms in the cell that was calculated:
Cm; a 14.433, b 18.339, c 14.324, α 90.0, β 119.7, γ 90.0
Lu 4b 0.409 0.099 0.204
Lu 4b 0.410 0.402 0.206
Lu 4b 0.101 0.099 0.122
Lu 4b 0.600 0.903 0.118
Lu 2a 0.051 0.000 0.868
Lu 4b 0.272 0.251 0.217
Lu 2a 0.146 0.000 0.499
Lu 4b 0.512 0.253 0.741
Lu 4b 0.204 0.850 0.965
Lu 4b 0.705 0.150 0.963
Lu 4b 0.473 0.351 0.456
Lu 4b 0.470 0.156 0.451
Lu 4b 0.186 0.847 0.381
Lu 4b 0.681 0.154 0.379
Lu 4b 0.409 0.850 0.869
Lu 4b 0.407 0.652 0.870
Lu 4b 0.151 0.903 0.718
Lu 4b 0.646 0.100 0.707
Lu 4b 0.866 0.905 0.626
Lu 4b 0.376 0.100 0.630
Lu 4b 0.434 0.250 0.089
Lu 2a 0.352 0.000 0.967
Lu 4b 0.720 0.252 0.614
Lu 2a 0.804 0.000 0.343
Lu 2a 0.552 0.000 0.863
Lu 2a 0.626 0.000 0.487
Lu 2a 0.865 0.000 0.976
Lu 2a 0.308 0.000 0.340
Ge 2a 0.736 0.000 0.079
Ge 4b 0.576 0.751 0.005
Ge 2a 0.987 0.000 0.562
Ge 4b 0.737 0.252 0.828
Ge 2a 0.322 0.000 0.750
Ge 2a 0.236 0.000 0.084
Au 4b 0.505 0.253 0.312
Au 2a 0.086 0.000 0.276
Au 4b 0.358 0.252 0.518
Au 2a 0.584 0.000 0.272
Au 2a 0.476 0.000 0.557
Au 2a 0.818 0.000 0.757
Lu has 10 to 14 neighbours at 2.80–4.03 Å (uncounted ones from 3.28); Ge has 8 or 9 neighbours at 2.83–3.41 Å (uncounted ones from 3.42); Au has 8 neighbours at 2.80–3.23 Å.
Volume 25.74 Å³/atom. Energy +3.9 meV/atom.

S23, with 64 atoms in the cell that was calculated:
Pm; a 7.218, b 9.193, c 24.862, α 90.0, β 90.5, γ 90.0
Lu 2c 0.533 0.194 0.144
Lu 2c 0.544 0.805 0.647
Lu 2c 0.044 0.195 0.352
Lu 2c 0.055 0.809 0.849
Lu 1a 0.202 0.000 0.220
Lu 2c 0.056 0.199 0.104
Lu 1a 0.695 0.000 0.278
Lu 1b 0.284 0.500 0.898
Lu 2c 0.405 0.703 0.519
Lu 2c 0.418 0.302 0.017
Lu 2c 0.433 0.690 0.773
Lu 2c 0.420 0.311 0.272
Lu 1a 0.717 0.000 0.033
Lu 2c 0.927 0.312 0.476
Lu 2c 0.903 0.701 0.727
Lu 2c 0.891 0.299 0.228
Lu 2c 0.587 0.800 0.894
Lu 2c 0.550 0.197 0.395
Lu 2c 0.056 0.801 0.602
Lu 1b 0.746 0.500 0.586
Lu 1a 0.245 0.000 0.957
Lu 2c 0.947 0.691 0.975
Lu 1b 0.244 0.500 0.663
Lu 1a 0.202 0.000 0.466
Lu 1a 0.208 0.000 0.722
Lu 1a 0.703 0.000 0.774
Lu 1b 0.266 0.500 0.400
Lu 1b 0.783 0.500 0.847
Lu 1b 0.757 0.500 0.087
Lu 1b 0.766 0.500 0.348
Lu 1a 0.724 0.000 0.533
Lu 1b 0.232 0.500 0.164
Ge 1b 0.124 0.500 0.789
Ge 1b 0.635 0.500 0.956
Ge 1a 0.842 0.000 0.168
Ge 1a 0.355 0.000 0.576
Ge 1b 0.109 0.500 0.291
Ge 1a 0.363 0.000 0.831
Ge 1b 0.615 0.500 0.457
Ge 1a 0.854 0.000 0.666
Au 1b 0.622 0.500 0.695
Au 1a 0.336 0.000 0.069
Au 1a 0.841 0.000 0.423
Au 1a 0.341 0.000 0.328
Au 1b 0.127 0.500 0.553
Au 1b 0.612 0.500 0.194
Au 1a 0.868 0.000 0.926
Au 1b 0.139 0.500 0.053
Lu has 10 to 14 neighbours at 2.82–3.99 Å (uncounted ones from 3.25); Ge has 8 or 9 neighbours at 2.82–3.37 Å (uncounted ones from 3.42); Au has 8 neighbours at 2.82–3.23 Å.
Volume 25.78 Å³/atom. Energy +4.0 meV/atom.

S24, with 64 atoms in the cell that was calculated:
Pm; a 7.218, b 9.183, c 24.878, α 90.0, β 90.1, γ 90.0
Lu 2c 0.474 0.306 0.147
Lu 2c 0.977 0.307 0.349
Lu 1b 0.818 0.500 0.223
Lu 2c 0.941 0.305 0.104
Lu 1b 0.319 0.500 0.274
Lu 1a 0.731 0.000 0.399
Lu 2c 0.560 0.808 0.018
Lu 2c 0.613 0.801 0.272
Lu 2c 0.071 0.803 0.478
Lu 2c 0.112 0.801 0.225
Lu 2c 0.441 0.697 0.392
Lu 1a 0.225 0.000 0.099
Lu 1a 0.275 0.000 0.335
Lu 1b 0.285 0.500 0.033
Lu 1a 0.774 0.000 0.161
Lu 1b 0.780 0.500 0.461
Lu 2c 0.441 0.312 0.647
Lu 2c 0.937 0.307 0.850
Lu 1b 0.786 0.500 0.723
Lu 2c 0.912 0.299 0.602
Lu 1b 0.278 0.500 0.775
Lu 1a 0.725 0.000 0.906
Lu 2c 0.557 0.807 0.519
Lu 2c 0.572 0.800 0.769
Lu 2c 0.057 0.801 0.980
Lu 2c 0.061 0.805 0.726
Lu 2c 0.415 0.698 0.895
Lu 1a 0.225 0.000 0.595
Lu 1a 0.231 0.000 0.837
Lu 1b 0.255 0.500 0.539
Lu 1a 0.714 0.000 0.654
Lu 1b 0.749 0.500 0.960
Ge 1a 0.410 0.000 0.205
Ge 1a 0.911 0.000 0.293
Ge 1b 0.666 0.500 0.332
Ge 1b 0.165 0.500 0.166
Ge 1b 0.122 0.500 0.925
Ge 1b 0.627 0.500 0.832
Ge 1b 0.129 0.500 0.665
Ge 1a 0.864 0.000 0.545
Au 1b 0.657 0.500 0.070
Au 1b 0.160 0.500 0.428
Au 1a 0.358 0.000 0.447
Au 1a 0.855 0.000 0.049
Au 1a 0.360 0.000 0.703
Au 1b 0.634 0.500 0.569
Au 1a 0.859 0.000 0.798
Au 1a 0.346 0.000 0.947
Lu has 11 to 14 neighbours at 2.83–4.02 Å (uncounted ones from 3.28); Ge has 8 or 9 neighbours at 2.83–3.42 Å (uncounted ones from 3.43); Au has 8 neighbours at 2.83–3.24 Å.
Volume 25.76 Å³/atom. Energy +4.0 meV/atom.

S25, with 48 atoms in the cell that was calculated:
C2; a 18.238, b 12.063, c 11.309, α 90.0, β 101.8, γ 90.0
Lu 4c 0.505 0.948 0.669
Lu 4c 0.254 0.802 0.919
Lu 4c 0.594 0.227 0.716
Lu 4c 0.346 0.020 0.466
Lu 4c 0.154 0.013 0.406
Lu 4c 0.405 0.233 0.657
Lu 2a 0.500 0.903 0.000
Lu 4c 0.250 0.849 0.247
Lu 4c 0.600 0.752 0.532
Lu 4c 0.350 0.995 0.782
Lu 4c 0.150 0.997 0.716
Lu 4c 0.245 0.800 0.582
Lu 4c 0.593 0.736 0.843
Lu 4c 0.405 0.726 0.784
Lu 4c 0.505 0.448 0.170
Lu 4c 0.845 0.024 0.969
Lu 4c 0.655 0.016 0.908
Lu 2b 0.500 0.404 0.500
Lu 4c 0.598 0.255 0.031
Ge 2a 0.500 0.637 0.000
Ge 4c 0.250 0.140 0.608
Ge 4c 0.250 0.112 0.250
Ge 2b 0.500 0.136 0.500
Au 4c 0.499 0.113 0.862
Au 4c 0.501 0.613 0.638
Au 4c 0.750 0.138 0.114
Lu has 13 or 14 neighbours at 2.90–3.91 Å; Ge has 8 or 9 neighbours at 2.90–3.23 Å (uncounted ones from 3.13, among them Au); Au has 8 neighbours at 2.90–3.08 Å (uncounted ones from 3.11, among them Ge/Au).
Volume 25.37 Å³/atom. Energy +4.0 meV/atom.

S26, with 64 atoms in the cell that was calculated:
Pm; a 7.212, b 9.185, c 24.884, α 90.0, β 90.2, γ 90.0
Lu 2c 0.446 0.694 0.857
Lu 2c 0.452 0.303 0.353
Lu 2c 0.941 0.694 0.648
Lu 2c 0.954 0.307 0.152
Lu 1b 0.778 0.500 0.781
Lu 2c 0.916 0.698 0.896
Lu 1b 0.288 0.500 0.723
Lu 1a 0.705 0.000 0.104
Lu 2c 0.572 0.201 0.481
Lu 2c 0.545 0.807 0.987
Lu 2c 0.591 0.199 0.229
Lu 2c 0.564 0.810 0.729
Lu 1b 0.257 0.500 0.965
Lu 2c 0.062 0.812 0.524
Lu 2c 0.089 0.200 0.277
Lu 2c 0.089 0.799 0.773
Lu 2c 0.414 0.303 0.110
Lu 2c 0.434 0.697 0.606
Lu 1a 0.752 0.000 0.341
Lu 1a 0.229 0.000 0.406
Lu 1a 0.253 0.000 0.167
Lu 2c 0.038 0.194 0.022
Lu 2c 0.930 0.303 0.399
Lu 1b 0.782 0.500 0.534
Lu 1b 0.794 0.500 0.279
Lu 1b 0.299 0.500 0.229
Lu 1a 0.723 0.000 0.601
Lu 1a 0.213 0.000 0.910
Lu 1a 0.218 0.000 0.654
Lu 1b 0.262 0.500 0.467
Lu 1a 0.749 0.000 0.836
Lu 1b 0.754 0.500 0.043
Ge 1a 0.388 0.000 0.298
Ge 1a 0.889 0.000 0.210
Ge 1b 0.137 0.500 0.833
Ge 1b 0.631 0.500 0.426
Ge 1a 0.874 0.000 0.710
Ge 1b 0.643 0.500 0.170
Ge 1a 0.372 0.000 0.546
Ge 1b 0.143 0.500 0.337
Au 1b 0.637 0.500 0.933
Au 1b 0.145 0.500 0.577
Au 1b 0.643 0.500 0.673
Au 1a 0.329 0.000 0.054
Au 1a 0.858 0.000 0.451
Au 1a 0.370 0.000 0.805
Au 1b 0.134 0.500 0.073
Au 1a 0.830 0.000 0.949
Lu has 10 to 14 neighbours at 2.82–4.04 Å (uncounted ones from 3.26); Ge has 8 or 9 neighbours at 2.83–3.39 Å (uncounted ones from 3.41); Au has 8 neighbours at 2.82–3.23 Å.
Volume 25.75 Å³/atom. Energy +4.0 meV/atom.

S27, with 48 atoms in the cell that was calculated:
P-1; a 10.930, b 10.940, c 11.298, α 80.3, β 80.1, γ 67.0
Lu 2i 0.695 0.543 0.794
Lu 2i 0.798 0.942 0.044
Lu 2i 0.882 0.178 0.841
Lu 2i 0.929 0.631 0.593
Lu 2i 0.108 0.829 0.533
Lu 2i 0.082 0.358 0.781
Lu 2i 0.652 0.598 0.126
Lu 2i 0.847 0.901 0.377
Lu 2i 0.404 0.646 0.660
Lu 2i 0.898 0.653 0.908
Lu 2i 0.096 0.854 0.843
Lu 2i 0.604 0.842 0.596
Lu 2i 0.702 0.557 0.457
Lu 2i 0.805 0.953 0.705
Lu 2i 0.390 0.669 0.969
Lu 2i 0.423 0.136 0.717
Lu 2i 0.618 0.320 0.656
Lu 2i 0.575 0.867 0.909
Ge 2i 0.387 0.864 0.125
Ge 2i 0.360 0.890 0.767
Ge 2i 0.112 0.638 0.375
Au 2i 0.139 0.613 0.737
Au 2i 0.863 0.387 0.987
Au 2i 0.637 0.111 0.509
Lu has 13 or 14 neighbours at 2.90–3.92 Å; Ge has 8 or 9 neighbours at 2.90–3.21 Å (uncounted ones from 3.12, among them Au); Au has 8 neighbours at 2.90–3.08 Å (uncounted ones from 3.11, among them Ge/Au).
Volume 25.36 Å³/atom. Energy +4.0 meV/atom.

S152, with 24 atoms in the cell that was calculated:
P1; a 3.852, b 6.266, c 26.820, α 90.4, β 94.1, γ 107.9
Lu 0.994 0.233 0.834
Lu 0.018 0.448 0.667
Lu 0.725 0.629 0.899
Lu 0.555 0.119 0.070
Lu 0.475 0.091 0.939
Lu 0.654 0.618 0.770
Lu 0.830 0.234 0.505
Lu 0.538 0.584 0.569
Lu 0.357 0.062 0.731
Lu 0.274 0.026 0.600
Lu 0.340 0.353 0.404
Lu 0.197 0.292 0.180
Lu 0.207 0.490 0.002
Lu 0.940 0.725 0.231
Lu 0.679 0.142 0.292
Lu 0.844 0.661 0.105
Lu 0.092 0.787 0.475
Lu 0.010 0.747 0.351
Ge 0.355 0.494 0.293
Ge 0.705 0.821 0.669
Ge 0.663 0.997 0.405
Au 0.509 0.926 0.169
Au 0.901 0.878 0.004
Au 0.303 0.851 0.835
Lu has 11 to 16 neighbours at 2.82–4.11 Å (uncounted ones from 3.65); Ge has 8 neighbours at 2.82–3.21 Å; Au has 7 or 8 neighbours at 2.83–3.12 Å.
Volume 25.59 Å³/atom. Energy +11.8 meV/atom.

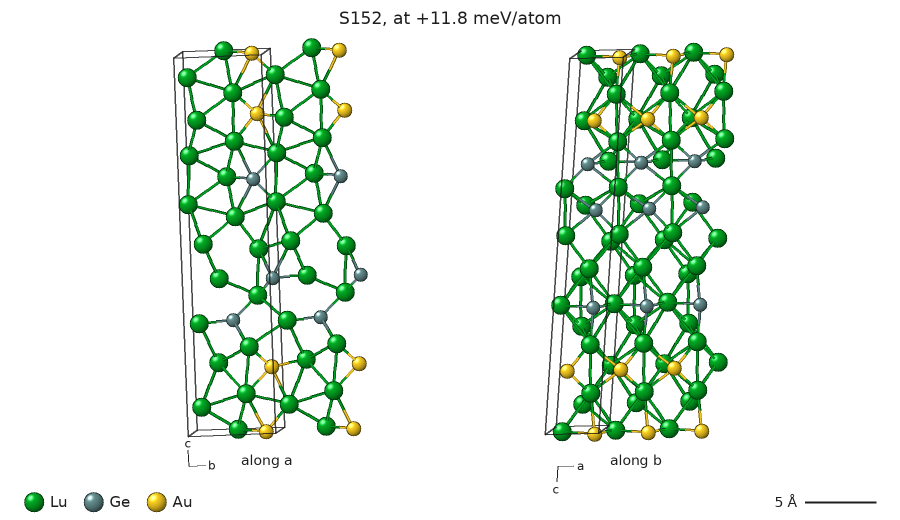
S152, at +11.8 meV/atom, seen along a (left) and along b (right), with its conventional cell outlined.

S158, with 24 atoms in the cell that was calculated:
Cm; a 11.907, b 3.840, c 26.911, α 90.0, β 90.0, γ 90.0
Lu 2a 0.236 0.500 0.669
Lu 2a 0.464 0.000 0.837
Lu 2a 0.041 0.000 0.735
Lu 2a 0.164 0.000 0.900
Lu 2a 0.239 0.500 0.798
Lu 2a 0.462 0.000 0.964
Lu 2a 0.446 0.000 0.382
Lu 2a 0.449 0.000 0.170
Lu 2a 0.256 0.500 0.456
Lu 2a 0.167 0.000 0.565
Lu 2a 0.464 0.000 0.508
Lu 2a 0.464 0.000 0.632
Lu 2a 0.235 0.500 0.001
Lu 2a 0.156 0.000 0.222
Lu 2a 0.033 0.000 0.067
Lu 2a 0.364 0.500 0.274
Lu 2a 0.237 0.500 0.126
Lu 2a 0.179 0.000 0.348
Ge 2a 0.348 0.500 0.901
Ge 2a 0.345 0.500 0.568
Ge 2a 0.351 0.000 0.063
Au 2a 0.349 0.000 0.734
Au 2a 0.071 0.000 0.446
Au 2a 0.055 0.500 0.285
Lu has 13 to 15 neighbours at 2.83–4.04 Å (uncounted ones from 3.67); Ge has 8 neighbours at 2.87–3.21 Å; Au has 8 neighbours at 2.83–3.38 Å.
Volume 25.64 Å³/atom. Energy +13.5 meV/atom.

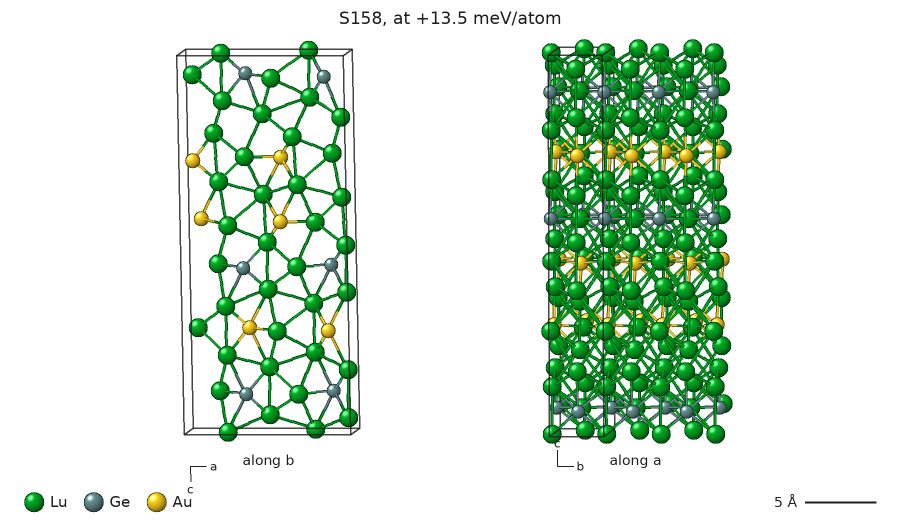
S158, at +13.5 meV/atom, seen along b (left) and along a (right), with its conventional cell outlined.

S175, with 16 atoms in the cell that was calculated:
Pmn21; a 3.975, b 8.075, c 12.621, α 90.0, β 90.0, γ 90.0
Lu 2a 0.000 0.025 0.957
Lu 2a 0.500 0.454 0.544
Lu 2a 0.500 0.594 0.272
Lu 2a 0.500 0.712 0.850
Lu 2a 0.000 0.909 0.233
Lu 2a 0.500 0.212 0.142
Ge 2a 0.500 0.822 0.074
Au 2a 0.000 0.675 0.427
Lu has 12 to 15 neighbours at 2.86–4.02 Å (uncounted ones from 3.98); Ge has 9 neighbours at 2.91–3.26 Å; Au has 9 neighbours at 2.86–3.27 Å.
Volume 25.32 Å³/atom. Energy +19.5 meV/atom.

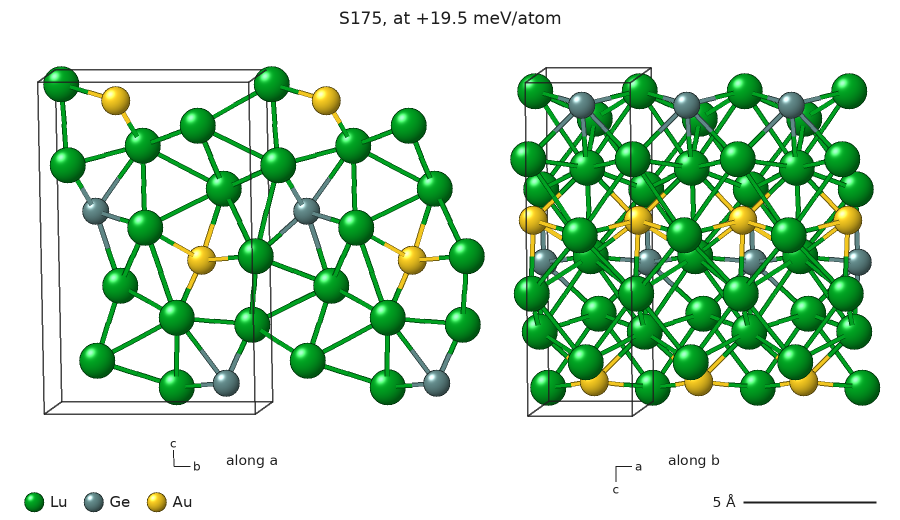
S175, at +19.5 meV/atom, seen along a (left) and along b (right), with its conventional cell outlined.

The lowest state's formation energy from the elements is -0.460 eV per atom. It lies at +73.1 meV/atom against the lowest mixture of the competing phases that were tried. At 0 K in this potential, Lu6GeAu is unstable against decomposition into Lu2Au, Lu5Ge3 and Lu. In this potential, at 100, 200, 300, 450, 600, 750 and 900 K Lu6GeAu is unstable, and would split into Lu, Lu2Au and Lu5Ge3.
